# The electronic structure of TlAgAs3AuO9, state by state (part 2 of 2)

The nominal charges in TlAgAs3AuO9 are Tl +1, Ag +1, As +5, Au +1 and O -2. A search with a learned interatomic potential found its low states, of which a few were chosen to stand for the rest. The states were relaxed in DFT (VASP 6.6.1, r²SCAN+rVV10, PAW, a cutoff of 600 eV, no spin-orbit coupling and no U), keeping their symmetry. They were picked by the potential's energies, as the lowest states of the close polymorphs and of some unlike ones, with samples of the orderings, so some low states are left out. The relaxations used a coarser k-mesh than the final energies and bands. A structure is given by its space group, its conventional cell in Å and degrees, and one atom of each site, with its Wyckoff position and fractional coordinates. Wave vectors and meshes refer to the primitive cell that was calculated, which isn't always the one printed. An atom's neighbours are those within 1.2 times the distance of its nearest, with each distance scaled by the two atoms' covalent radii, and any within the sum of those radii.

F2-7, an ordering of polymorph F2, has 60 atoms in the cell that was calculated.
Relaxed:
P1; a 8.455, b 8.463, c 14.573, α 73.2, β 73.2, γ 60.1
Tl 0.831 0.840 0.913
Tl 0.318 0.292 0.504
Tl 0.439 0.444 0.087
Tl 0.104 0.115 0.089
Ag 0.169 0.175 0.897
Ag 0.503 0.511 0.894
Ag 0.543 0.558 0.501
Ag 0.766 0.773 0.106
As 0.231 0.901 0.725
As 0.898 0.228 0.727
As 0.557 0.230 0.729
As 0.227 0.564 0.728
As 0.896 0.567 0.727
As 0.556 0.902 0.726
As 0.046 0.718 0.276
As 0.705 0.051 0.278
As 0.378 0.051 0.278
As 0.048 0.378 0.276
As 0.708 0.382 0.274
As 0.376 0.715 0.275
Au 0.851 0.201 0.501
Au 0.202 0.861 0.501
Au 0.846 0.864 0.502
Au 0.894 0.514 0.501
O 0.274 0.673 0.800
O 0.997 0.999 0.802
O 0.126 0.508 0.654
O 0.166 0.802 0.650
O 0.330 0.948 0.804
O 0.795 0.804 0.651
O 0.615 0.999 0.803
O 0.330 0.337 0.805
O 0.459 0.845 0.650
O 0.500 0.133 0.655
O 0.668 0.279 0.801
O 0.125 0.133 0.653
O 0.941 0.339 0.801
O 0.666 0.671 0.799
O 0.795 0.168 0.652
O 0.835 0.467 0.651
O 0.994 0.623 0.803
O 0.460 0.464 0.655
O 0.935 0.567 0.351
O 0.894 0.904 0.352
O 0.144 0.537 0.201
O 0.195 0.823 0.199
O 0.227 0.611 0.349
O 0.864 0.870 0.204
O 0.264 0.902 0.352
O 0.225 0.234 0.350
O 0.473 0.872 0.203
O 0.529 0.154 0.199
O 0.558 0.945 0.351
O 0.198 0.201 0.200
O 0.602 0.236 0.348
O 0.562 0.567 0.347
O 0.814 0.201 0.199
O 0.866 0.479 0.202
O 0.895 0.269 0.350
O 0.530 0.537 0.198
Tl has 3 or 6 O at 2.39–2.90 Å; Ag has 2 or 3 O at 2.18–2.33 Å; As has 6 O at 1.81–1.89 Å; Au has 2 O at 2.04–2.08 Å; Tl–Ag contacts of 2.63–2.66 Å.
By those neighbours, no two Tl share an anion; no two Ag share an anion; the As polyhedra share edges with one another and form sheets; no two Au share an anion. All the bonds between cations and anions together form sheets.
Volume 14.20 Å³/atom. Energy +13.2 meV/atom above DFT's lowest, where the learned potential had +2.1 above its own lowest of these.
On the final k-mesh, 4×3×2, the largest force is 0.032 eV/Å.
The gap is 0.84 eV, and the smallest direct one 1.55 eV.
The valence top lies at k = (0.500, 0.333, 0.500) in the calculated cell's axes, and is 75% Au d and 17% O p. Its inverse masses along x, y and z are 4.00, 0.01 and 0.07 per electron mass.
The conduction bottom lies at k = (0.000, 0.000, 0.500) in the calculated cell's axes, and is 22% O p, 22% As s, 20% O s, 13% Au d and 6% Ag s. Its inverse masses along x, y and z are 1.88, 2.00 and 2.38 per electron mass.
The relaxation and the bands in r²SCAN+rVV10 took 9101 s on 16 CPU cores (AMD EPYC).
In our DFT code, on that code's own k-mesh, r²SCAN without rVV10 gives a gap of 1.03 eV and the hybrid with 19.9% exact exchange 2.42 eV. That share is 1/ε∞, with ε∞ = 5.03 from r²SCAN's linear response for S32, since this one's own ε∞ wasn't calculated. Adding the shift gives 2.22 eV.

F2-82, an ordering of polymorph F2, has 60 atoms in the cell that was calculated.
Relaxed:
P1; a 8.442, b 8.453, c 14.495, α 74.0, β 90.0, γ 60.1
Tl 0.161 0.263 0.913
Tl 0.687 0.199 0.506
Tl 0.572 0.450 0.085
Tl 0.909 0.772 0.093
Ag 0.483 0.614 0.893
Ag 0.817 0.627 0.501
Ag 0.472 0.940 0.502
Ag 0.239 0.106 0.104
As 0.767 0.385 0.725
As 0.097 0.053 0.727
As 0.440 0.048 0.728
As 0.769 0.716 0.730
As 0.097 0.718 0.727
As 0.437 0.383 0.724
As 0.958 0.998 0.276
As 0.300 0.663 0.277
As 0.624 0.666 0.276
As 0.957 0.337 0.276
As 0.297 0.334 0.274
As 0.628 0.999 0.273
Au 0.793 0.998 0.920
Au 0.155 0.293 0.502
Au 0.157 0.634 0.501
Au 0.112 0.983 0.501
O 0.718 0.537 0.803
O 0.998 0.211 0.801
O 0.871 0.843 0.654
O 0.829 0.555 0.653
O 0.665 0.256 0.802
O 0.201 0.553 0.650
O 0.377 0.212 0.801
O 0.664 0.873 0.804
O 0.539 0.510 0.652
O 0.496 0.219 0.653
O 0.326 0.933 0.800
O 0.872 0.224 0.651
O 0.050 0.875 0.800
O 0.327 0.541 0.798
O 0.203 0.185 0.651
O 0.163 0.889 0.650
O 0.001 0.585 0.804
O 0.537 0.885 0.654
O 0.068 0.076 0.351
O 0.109 0.737 0.351
O 0.861 0.250 0.201
O 0.811 0.968 0.198
O 0.776 0.033 0.348
O 0.142 0.915 0.203
O 0.736 0.744 0.348
O 0.777 0.414 0.348
O 0.529 0.917 0.199
O 0.476 0.635 0.198
O 0.445 0.699 0.350
O 0.810 0.588 0.198
O 0.401 0.411 0.347
O 0.442 0.078 0.347
O 0.190 0.588 0.198
O 0.140 0.306 0.202
O 0.109 0.374 0.351
O 0.476 0.253 0.198
Tl has 3 or 6 O at 2.32–2.92 Å; Ag has 2 or 3 O at 2.11–2.35 Å; As has 6 O at 1.80–1.91 Å; Au has 1 or 2 O at 2.04–2.11 Å; Tl–Au contacts of 2.53 Å; Tl–Ag contacts of 2.64–2.65 Å.
By those neighbours, no two Tl share an anion; no two Ag share an anion; the As polyhedra share edges with one another and form sheets; no two Au share an anion. All the bonds between cations and anions together form sheets.
Volume 14.16 Å³/atom. Energy +22.3 meV/atom above DFT's lowest, where the learned potential had +12.5 above its own lowest of these.
On the final k-mesh, 3×4×2, the largest force is 0.034 eV/Å.
The gap is 1.05 eV, and the smallest direct one 1.47 eV.
The valence top lies at k = (-0.333, 0.250, 0.500) in the calculated cell's axes, and is 70% Au d, 17% O p, 4% Au s and 3% Ag d. Its inverse masses along x, y and z are 2.51, 0.14 and 0.13 per electron mass.
The conduction bottom lies at k = (0.000, 0.000, 0.500) in the calculated cell's axes, and is 22% O p, 21% As s, 19% O s, 11% Au d and 7% Tl s. Its inverse masses along x, y and z are 1.87, 1.97 and 2.19 per electron mass.
The relaxation and the bands in r²SCAN+rVV10 took 12398 s on 16 CPU cores (AMD EPYC).
In our DFT code, on that code's own k-mesh, r²SCAN without rVV10 gives a gap of 1.05 eV and the hybrid with 19.9% exact exchange 2.43 eV. That share is 1/ε∞, with ε∞ = 5.03 from r²SCAN's linear response for S32, since this one's own ε∞ wasn't calculated. Adding the shift gives 2.43 eV.

F3-1, one ordering of polymorph S32, has 30 atoms in the cell that was calculated.
Its relaxation, from the learned potential's structure, with the volume in Å³/atom, the pressure in GPa, the largest force in eV/Å and the energy in meV/atom above the last step's:
12.710 +3.32 0.376 +2.93
12.899 +0.28 0.030 +0.03
12.924 +0.01 0.004 0.00
Relaxed:
C2/m; a 12.809, b 8.460, c 8.591, α 90.0, β 123.6, γ 90.0
Tl 4i 0.362 0.500 0.249
Ag 4h 0.000 0.679 0.500
As 8j 0.168 0.169 0.328
As 4g 0.000 0.675 0.000
Au 4i 0.664 0.000 0.838
O 8j 0.999 0.187 0.160
O 8j 0.837 0.693 0.508
O 4i 0.198 0.000 0.213
O 8j 0.330 0.188 0.828
O 4i 0.526 0.000 0.888
O 4i 0.146 0.000 0.437
Tl has 6 O at 2.68–3.06 Å; Ag has 2 O at 2.13 Å; As has 6 O at 1.81–1.90 Å; Au has 2 O at 2.03–2.04 Å.
By those neighbours, the Tl polyhedra share edges with one another and form isolated groups; no two Ag share an anion; the As polyhedra share edges with one another and form sheets; no two Au share an anion. All the bonds between cations and anions together form a three-dimensional network.

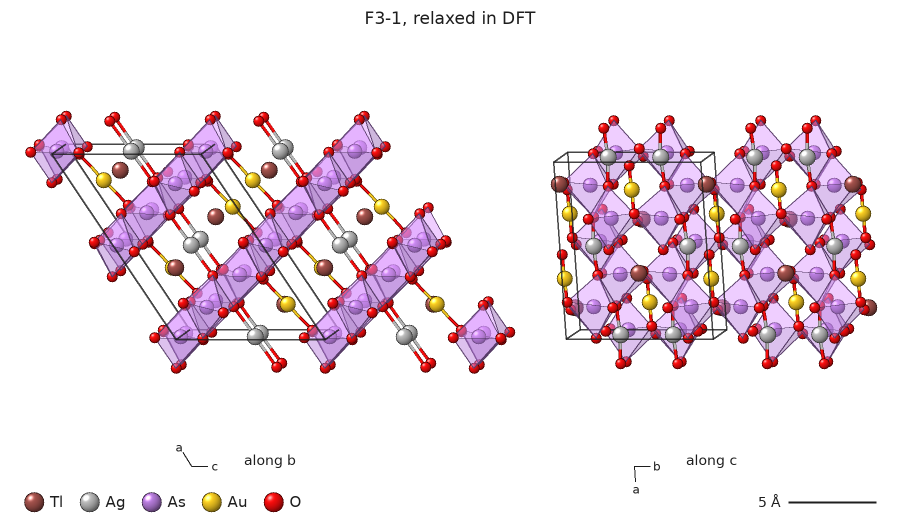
F3-1, relaxed in DFT, seen along b (left) and along c (right), with its conventional cell outlined. Polyhedra are drawn round As, and the bonds of Tl are left out.

Volume 12.92 Å³/atom. Energy +0.1 meV/atom above DFT's lowest, where the learned potential had +4.8 above its own lowest of these.
On the final k-mesh, 4×4×3, the largest force is 0.020 eV/Å.
The gap is 1.72 eV, and the smallest direct one 2.40 eV.
The valence top lies at k = (0.500, 0.500, 0.333) in the calculated cell's axes, and is 29% O p, 24% Tl s, 21% Ag d and 19% Au d. Its inverse masses along x, y and z are 1.31, 0.48 and 1.55 per electron mass.
The conduction bottom lies at Γ, and is 24% O p, 14% Au d, 14% O s, 13% As s and 8% Ag d. Its inverse masses along x, y and z are 1.71, 1.28 and 2.02 per electron mass.
The relaxation and the bands in r²SCAN+rVV10 took 2430 s on 16 CPU cores (AMD EPYC).
In our DFT code, on that code's own k-mesh, r²SCAN without rVV10 gives a gap of 1.78 eV and the hybrid with 19.9% exact exchange 3.13 eV. That share is 1/ε∞, with ε∞ = 5.03 from r²SCAN's linear response for S32, since this one's own ε∞ wasn't calculated. Adding the shift gives 3.07 eV.
The bands nearest the valence top, in eV from it:
Γ: -1.74 -1.72 -1.56 -1.44 -1.38 -1.06 -0.98 -0.75 1.72 2.81 3.49 3.57 3.73 4.16 4.30 4.30
C: -1.58 -1.56 -1.47 -1.38 -1.20 -1.03 -0.25 -0.07 2.48 3.11 3.24 3.46 3.84 4.25 4.32 4.36
C_2: -1.58 -1.56 -1.47 -1.38 -1.20 -1.03 -0.25 -0.07 2.48 3.11 3.24 3.46 3.84 4.25 4.32 4.36
Y_2: -1.56 -1.53 -1.49 -1.40 -1.20 -1.00 -0.18 -0.05 2.56 2.91 3.26 3.43 3.80 4.30 4.33 4.50
M_2: -1.68 -1.49 -1.38 -1.34 -1.34 -0.72 -0.55 -0.39 2.44 3.06 3.20 3.33 3.38 3.51 4.10 4.41
D: -1.65 -1.51 -1.39 -1.35 -1.29 -0.79 -0.54 -0.48 2.82 2.84 3.05 3.19 4.02 4.08 4.17 4.41
D_2: -1.65 -1.51 -1.39 -1.35 -1.29 -0.79 -0.54 -0.48 2.82 2.84 3.05 3.19 4.02 4.08 4.17 4.41
A: -1.69 -1.69 -1.60 -1.47 -1.33 -0.71 -0.55 -0.41 2.47 2.73 2.96 3.30 3.58 3.90 4.17 4.47
L_2: -1.68 -1.47 -1.38 -1.29 -1.09 -1.06 -0.51 -0.28 2.57 2.67 3.27 3.55 3.92 3.96 4.26 4.32
V_2: -1.62 -1.50 -1.46 -1.30 -1.20 -1.06 -0.55 -0.40 2.22 3.32 3.42 3.77 3.92 4.11 4.18 4.26
0.5 of the way from Γ to C: -1.69 -1.58 -1.39 -1.32 -1.29 -1.21 -0.80 -0.33 2.06 2.96 3.52 3.75 3.96 4.10 4.24 4.25
0.5 of the way from C_2 to Y_2: -1.57 -1.54 -1.49 -1.40 -1.20 -1.00 -0.20 -0.05 2.54 2.97 3.26 3.44 3.81 4.29 4.32 4.47
0.5 of the way from Y_2 to Γ: -1.56 -1.55 -1.45 -1.28 -1.19 -1.02 -0.90 -0.40 2.18 2.93 3.30 3.87 3.96 4.03 4.17 4.17
0.5 of the way from Γ to M_2: -1.64 -1.50 -1.43 -1.40 -1.17 -1.00 -0.80 -0.78 2.05 2.85 3.28 3.51 3.61 3.95 4.14 4.44
0.5 of the way from M_2 to D: -1.69 -1.47 -1.37 -1.33 -1.32 -0.74 -0.55 -0.43 2.68 2.99 3.02 3.08 3.76 4.01 4.09 4.38
0.5 of the way from D_2 to A: -1.67 -1.65 -1.59 -1.41 -1.30 -0.77 -0.54 -0.45 2.60 2.76 2.99 3.52 3.60 3.99 4.00 4.44
0.5 of the way from A to Γ: -1.73 -1.72 -1.57 -1.38 -1.34 -0.92 -0.73 -0.66 2.03 2.75 3.34 3.68 3.80 3.92 4.20 4.35
0.5 of the way from L_2 to Γ: -1.68 -1.61 -1.47 -1.36 -1.26 -1.09 -0.81 -0.52 2.07 2.72 3.43 3.63 3.81 4.16 4.25 4.29
0.5 of the way from Γ to V_2: -1.63 -1.56 -1.44 -1.33 -1.31 -1.17 -0.81 -0.56 1.98 3.00 3.36 3.70 3.95 4.12 4.21 4.25
The density of states per eV and atom, smeared by 0.1 eV, against the energy in eV from the valence top. An orbital's share counts only what lies in the atoms' spheres. Energies with no states are left out. Columns: total, O p, As s, As p, Ag d, Au d, Tl p.
-8.0: 0.51 0.24 0.00 0.13 0.00 0.02 0.00
-7.8: 0.33 0.16 0.00 0.07 0.00 0.01 0.00
-7.6: 0.31 0.15 0.00 0.06 0.01 0.02 0.00
-7.4: 0.34 0.16 0.00 0.07 0.01 0.01 0.00
-7.2: 0.38 0.19 0.00 0.08 0.01 0.01 0.00
-7.0: 0.47 0.23 0.00 0.09 0.01 0.01 0.00
-6.8: 0.45 0.22 0.00 0.09 0.00 0.01 0.00
-6.6: 0.51 0.26 0.00 0.10 0.00 0.01 0.00
-6.4: 0.37 0.19 0.00 0.07 0.00 0.01 0.00
-6.2: 0.32 0.17 0.00 0.06 0.00 0.01 0.00
-6.0: 0.34 0.18 0.00 0.06 0.01 0.01 0.00
-5.8: 0.32 0.17 0.00 0.05 0.00 0.01 0.00
-5.6: 0.31 0.16 0.00 0.04 0.01 0.01 0.00
-5.4: 0.21 0.10 0.00 0.02 0.01 0.01 0.00
-5.2: 0.41 0.19 0.00 0.03 0.02 0.03 0.00
-5.0: 0.51 0.24 0.00 0.03 0.03 0.05 0.00
-4.8: 0.54 0.25 0.00 0.03 0.04 0.05 0.00
-4.6: 0.51 0.23 0.00 0.02 0.03 0.06 0.00
-4.4: 0.49 0.22 0.00 0.02 0.04 0.06 0.00
-4.2: 0.57 0.23 0.00 0.01 0.08 0.08 0.00
-4.0: 0.73 0.28 0.00 0.01 0.13 0.10 0.00
-3.8: 0.94 0.34 0.00 0.02 0.19 0.15 0.00
-3.6: 1.02 0.33 0.00 0.02 0.26 0.17 0.00
-3.4: 0.94 0.34 0.00 0.02 0.22 0.15 0.00
-3.2: 0.87 0.39 0.00 0.02 0.17 0.09 0.00
-3.0: 0.85 0.39 0.00 0.01 0.16 0.09 0.00
-2.8: 0.96 0.43 0.00 0.01 0.15 0.15 0.00
-2.6: 1.08 0.48 0.00 0.01 0.14 0.22 0.00
-2.4: 1.25 0.52 0.00 0.01 0.20 0.28 0.00
-2.2: 1.29 0.58 0.00 0.01 0.22 0.24 0.00
-2.0: 1.16 0.63 0.00 0.01 0.14 0.16 0.00
-1.8: 1.04 0.60 0.00 0.01 0.13 0.09 0.00
-1.6: 0.73 0.38 0.00 0.00 0.10 0.09 0.00
-1.4: 0.67 0.29 0.00 0.01 0.07 0.16 0.00
-1.2: 0.41 0.17 0.00 0.00 0.05 0.09 0.00
-1.0: 0.19 0.06 0.00 0.00 0.04 0.02 0.00
-0.8: 0.22 0.06 0.00 0.00 0.05 0.02 0.00
-0.6: 0.20 0.05 0.00 0.00 0.04 0.03 0.00
-0.4: 0.20 0.05 0.00 0.00 0.04 0.03 0.00
-0.2: 0.11 0.03 0.00 0.00 0.02 0.02 0.00
0.0: 0.03 0.01 0.00 0.00 0.01 0.01 0.00
1.8: 0.01 0.00 0.00 0.00 0.00 0.00 0.00
2.0: 0.04 0.01 0.00 0.00 0.00 0.00 0.00
2.2: 0.08 0.02 0.01 0.00 0.00 0.01 0.00
2.4: 0.10 0.02 0.01 0.00 0.01 0.01 0.00
2.6: 0.12 0.03 0.01 0.00 0.00 0.01 0.01
2.8: 0.14 0.03 0.01 0.00 0.01 0.01 0.01
3.0: 0.18 0.03 0.01 0.00 0.01 0.01 0.02
3.2: 0.21 0.04 0.01 0.00 0.01 0.01 0.02
3.4: 0.23 0.05 0.02 0.00 0.01 0.01 0.02
3.6: 0.24 0.06 0.03 0.00 0.00 0.01 0.02
3.8: 0.24 0.06 0.03 0.00 0.00 0.01 0.01
4.0: 0.33 0.10 0.06 0.00 0.00 0.01 0.01
4.2: 0.50 0.17 0.10 0.01 0.01 0.01 0.02
4.4: 0.44 0.17 0.10 0.00 0.01 0.01 0.01
4.6: 0.45 0.17 0.09 0.00 0.00 0.02 0.01
4.8: 0.28 0.09 0.05 0.00 0.00 0.01 0.01
5.0: 0.15 0.04 0.02 0.00 0.00 0.00 0.01
5.2: 0.10 0.02 0.01 0.00 0.00 0.00 0.01
5.4: 0.09 0.02 0.01 0.00 0.00 0.00 0.01
5.6: 0.11 0.02 0.01 0.00 0.00 0.00 0.01
5.8: 0.08 0.01 0.00 0.00 0.00 0.00 0.01
6.0: 0.07 0.01 0.00 0.00 0.00 0.00 0.01
6.2: 0.07 0.01 0.00 0.00 0.00 0.00 0.01
6.4: 0.08 0.01 0.00 0.01 0.00 0.00 0.01
6.6: 0.16 0.01 0.00 0.02 0.00 0.00 0.02
6.8: 0.19 0.02 0.00 0.02 0.00 0.00 0.03
7.0: 0.23 0.02 0.00 0.03 0.00 0.00 0.04
7.2: 0.30 0.03 0.00 0.04 0.00 0.00 0.04
7.4: 0.32 0.03 0.00 0.05 0.00 0.00 0.05
7.6: 0.31 0.04 0.00 0.07 0.00 0.00 0.04
7.8: 0.31 0.04 0.00 0.09 0.00 0.00 0.02
8.0: 0.27 0.03 0.00 0.08 0.00 0.00 0.02
8.2: 0.31 0.04 0.00 0.08 0.00 0.00 0.02
8.4: 0.28 0.04 0.00 0.07 0.00 0.00 0.02
8.6: 0.22 0.03 0.00 0.04 0.00 0.00 0.01
8.8: 0.27 0.04 0.00 0.06 0.00 0.00 0.01
9.0: 0.38 0.06 0.00 0.10 0.00 0.00 0.02
9.2: 0.41 0.07 0.00 0.11 0.00 0.00 0.02
9.4: 0.42 0.08 0.00 0.12 0.00 0.00 0.02
9.6: 0.38 0.08 0.00 0.10 0.00 0.00 0.01
9.8: 0.34 0.07 0.00 0.09 0.00 0.00 0.01
10.0: 0.38 0.08 0.00 0.11 0.00 0.00 0.01
10.2: 0.43 0.09 0.00 0.13 0.00 0.00 0.01
10.4: 0.43 0.09 0.00 0.13 0.00 0.00 0.01
10.6: 0.39 0.09 0.00 0.11 0.00 0.00 0.01

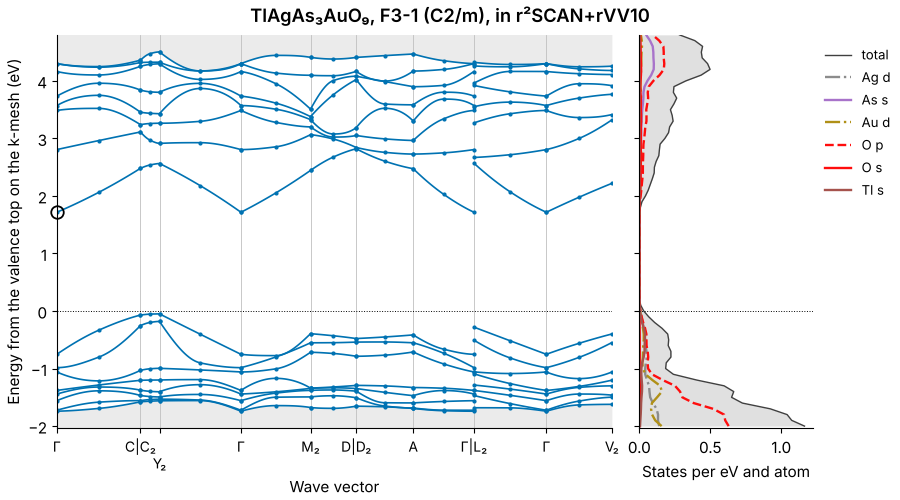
Bands and density of states of F3-1, in its cell of 30 atoms. The gap is 1.72 eV and indirect. The valence top lies at k = (0.50, 0.50, 0.33) in the calculated cell's axes with most weight on O p, and the conduction bottom at Γ with most on O p. Dots are calculated levels and lines join them in order of energy; only 16 bands round the valence top were kept, and any others lie in the grey areas. A ring marks the conduction bottom.

F3-2, an ordering of polymorph S32, has 30 atoms in the cell that was calculated.
Its relaxation, from the learned potential's structure, with the volume in Å³/atom, the pressure in GPa, the largest force in eV/Å and the energy in meV/atom above the last step's:
12.707 +3.32 0.401 +3.00
12.889 +0.28 0.126 +0.28
12.962 -0.50 0.158 +0.51
12.923 -0.02 0.021 0.00
Relaxed:
P1; a 7.620, b 7.628, c 8.469, α 113.8, β 98.6, γ 112.7
Tl 0.863 0.393 0.255
Tl 0.139 0.611 0.748
Ag 0.324 0.821 0.498
Ag 0.669 0.177 0.840
As 0.336 0.327 0.327
As 0.670 0.670 0.674
As 0.671 0.674 0.000
As 0.996 0.993 0.327
As 0.001 0.006 0.674
As 0.326 0.328 0.000
Au 0.687 0.186 0.500
Au 0.331 0.827 0.160
O 0.183 0.345 0.154
O 0.536 0.361 0.515
O 0.198 0.019 0.219
O 0.802 0.974 0.779
O 0.470 0.627 0.487
O 0.819 0.653 0.850
O 0.517 0.683 0.819
O 0.858 0.697 0.182
O 0.527 0.371 0.898
O 0.144 0.290 0.433
O 0.807 0.972 0.151
O 0.142 0.982 0.514
O 0.847 0.019 0.486
O 0.197 0.032 0.847
O 0.860 0.706 0.565
O 0.468 0.638 0.107
O 0.133 0.303 0.821
O 0.485 0.318 0.180
Tl has 6 O at 2.63–2.96 Å; Ag has 2 O at 2.10–2.16 Å; As has 6 O at 1.81–1.90 Å; Au has 2 O at 2.03–2.05 Å.
By those neighbours, the Tl polyhedra share edges with one another and form isolated groups; no two Ag share an anion; the As polyhedra share edges with one another and form sheets; no two Au share an anion. All the bonds between cations and anions together form a three-dimensional network.

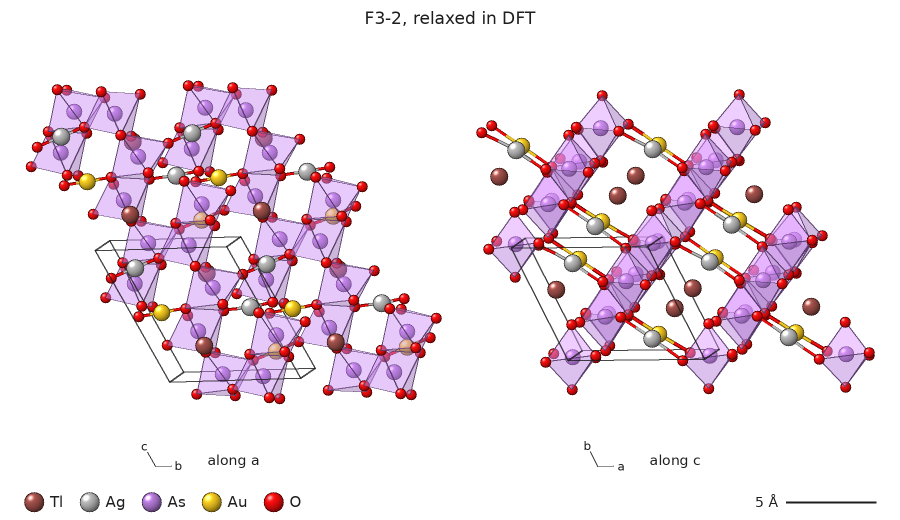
F3-2, relaxed in DFT, seen along a (left) and along c (right), with its conventional cell outlined. Polyhedra are drawn round As, and the bonds of Tl are left out.

Volume 12.92 Å³/atom. Energy +3.6 meV/atom above DFT's lowest, where the learned potential had +7.5 above its own lowest of these.
On the final k-mesh, 4×4×3, the largest force is 0.020 eV/Å.
The gap is 1.65 eV, and the smallest direct one 2.39 eV.
The valence top lies at V, and is 28% Tl s, 28% O p, 24% Au d and 12% Ag d. Its inverse masses along x, y and z are 0.69, 0.65 and -0.08 per electron mass.
The conduction bottom lies at Γ, and is 25% O p, 16% Au d, 14% O s, 14% As s and 7% Ag d. Its inverse masses along x, y and z are 1.69, 1.51 and 1.48 per electron mass.
The relaxation and the bands in r²SCAN+rVV10 took 3061 s on 16 CPU cores (Intel(R) Xeon(R) Processor @ 2.80GHz).
In our DFT code, on that code's own k-mesh, r²SCAN without rVV10 gives a gap of 1.68 eV and the hybrid with 19.9% exact exchange 3.00 eV. That share is 1/ε∞, with ε∞ = 5.03 from r²SCAN's linear response for S32, since this one's own ε∞ wasn't calculated. Adding the shift gives 2.97 eV.
The bands nearest the valence top, in eV from it:
Γ: -1.73 -1.61 -1.56 -1.45 -1.32 -1.05 -0.98 -0.89 1.67 2.81 3.44 3.62 3.72 4.18 4.32 4.37
X: -1.64 -1.55 -1.37 -1.30 -1.19 -1.02 -0.49 -0.44 2.29 3.26 3.35 3.64 3.89 4.06 4.27 4.37
Y: -1.63 -1.55 -1.39 -1.31 -1.20 -1.01 -0.62 -0.24 2.25 3.25 3.29 3.68 3.94 4.05 4.30 4.35
Z: -1.70 -1.67 -1.60 -1.46 -1.30 -0.94 -0.50 -0.23 2.23 2.90 2.93 3.35 3.56 4.03 4.20 4.44
R: -1.62 -1.53 -1.43 -1.36 -1.23 -0.67 -0.58 -0.38 2.46 2.92 3.05 3.37 3.47 3.52 4.15 4.45
T: -1.66 -1.55 -1.40 -1.23 -1.11 -1.00 -0.41 -0.24 2.50 2.71 3.20 3.51 3.90 4.06 4.26 4.36
U: -1.67 -1.49 -1.41 -1.24 -1.11 -1.00 -0.52 -0.10 2.42 2.72 3.19 3.52 3.89 4.04 4.21 4.38
V: -1.59 -1.48 -1.43 -1.41 -1.13 -0.98 -0.28 0.02 2.45 3.10 3.32 3.47 3.72 4.19 4.34 4.48
0.5 of the way from Γ to X: -1.65 -1.56 -1.42 -1.29 -1.22 -1.18 -0.78 -0.65 1.97 3.01 3.30 3.66 3.94 4.06 4.27 4.33
0.5 of the way from Y to Γ: -1.65 -1.52 -1.46 -1.29 -1.24 -1.15 -0.87 -0.53 1.94 3.00 3.32 3.61 3.95 4.09 4.27 4.34
0.5 of the way from Γ to Z: -1.70 -1.67 -1.55 -1.45 -1.27 -0.97 -0.85 -0.49 1.90 2.75 3.35 3.64 3.88 3.98 4.24 4.39
0.5 of the way from R to Γ: -1.62 -1.53 -1.39 -1.30 -1.16 -1.08 -0.81 -0.76 2.02 2.92 3.16 3.52 3.64 3.90 4.22 4.37
0.5 of the way from Γ to T: -1.65 -1.54 -1.51 -1.31 -1.21 -1.10 -0.75 -0.56 2.03 2.75 3.34 3.57 3.85 4.14 4.25 4.39
0.5 of the way from U to Γ: -1.65 -1.57 -1.48 -1.30 -1.23 -1.09 -0.83 -0.47 2.01 2.73 3.38 3.57 3.84 4.10 4.24 4.39
0.5 of the way from Γ to V: -1.62 -1.50 -1.39 -1.26 -1.18 -1.13 -0.84 -0.39 2.15 2.89 3.28 3.80 3.98 4.07 4.19 4.30
The density of states per eV and atom, smeared by 0.1 eV, against the energy in eV from the valence top. An orbital's share counts only what lies in the atoms' spheres. Energies with no states are left out. Columns: total, O p, As s, As p, Ag d, Au d.
-8.0: 0.51 0.24 0.00 0.13 0.00 0.02
-7.8: 0.32 0.15 0.00 0.07 0.00 0.01
-7.6: 0.26 0.13 0.00 0.06 0.00 0.01
-7.4: 0.31 0.15 0.00 0.06 0.01 0.01
-7.2: 0.37 0.18 0.00 0.07 0.01 0.01
-7.0: 0.49 0.24 0.00 0.10 0.01 0.01
-6.8: 0.47 0.23 0.00 0.09 0.01 0.01
-6.6: 0.52 0.26 0.00 0.10 0.00 0.01
-6.4: 0.36 0.19 0.00 0.07 0.00 0.01
-6.2: 0.33 0.17 0.00 0.06 0.00 0.01
-6.0: 0.32 0.17 0.00 0.06 0.01 0.01
-5.8: 0.33 0.17 0.00 0.06 0.01 0.01
-5.6: 0.30 0.15 0.00 0.04 0.01 0.01
-5.4: 0.24 0.12 0.00 0.02 0.01 0.02
-5.2: 0.40 0.19 0.00 0.03 0.02 0.03
-5.0: 0.48 0.22 0.00 0.03 0.02 0.04
-4.8: 0.50 0.23 0.00 0.03 0.03 0.05
-4.6: 0.55 0.25 0.00 0.02 0.04 0.06
-4.4: 0.50 0.22 0.00 0.02 0.04 0.06
-4.2: 0.57 0.23 0.00 0.01 0.06 0.09
-4.0: 0.79 0.29 0.00 0.02 0.14 0.14
-3.8: 0.92 0.33 0.00 0.02 0.19 0.15
-3.6: 0.99 0.33 0.00 0.02 0.23 0.18
-3.4: 0.95 0.34 0.00 0.02 0.21 0.17
-3.2: 0.85 0.38 0.00 0.01 0.16 0.10
-3.0: 0.86 0.38 0.00 0.01 0.18 0.08
-2.8: 0.99 0.41 0.00 0.02 0.24 0.11
-2.6: 1.07 0.46 0.00 0.01 0.23 0.14
-2.4: 1.20 0.52 0.00 0.01 0.22 0.22
-2.2: 1.26 0.60 0.00 0.01 0.16 0.25
-2.0: 1.18 0.65 0.00 0.01 0.10 0.18
-1.8: 1.04 0.60 0.00 0.01 0.10 0.14
-1.6: 0.77 0.40 0.00 0.00 0.10 0.11
-1.4: 0.58 0.25 0.00 0.00 0.08 0.12
-1.2: 0.46 0.18 0.00 0.00 0.05 0.12
-1.0: 0.23 0.08 0.00 0.00 0.05 0.04
-0.8: 0.17 0.05 0.00 0.00 0.04 0.02
-0.6: 0.20 0.05 0.00 0.00 0.04 0.03
-0.4: 0.19 0.05 0.00 0.00 0.03 0.03
-0.2: 0.13 0.03 0.00 0.00 0.01 0.03
0.0: 0.05 0.01 0.00 0.00 0.01 0.01
1.8: 0.01 0.00 0.00 0.00 0.00 0.00
2.0: 0.06 0.01 0.01 0.00 0.00 0.01
2.2: 0.07 0.02 0.01 0.00 0.00 0.01
2.4: 0.14 0.03 0.01 0.00 0.01 0.01
2.6: 0.08 0.02 0.01 0.00 0.00 0.01
2.8: 0.13 0.02 0.01 0.00 0.00 0.01
3.0: 0.21 0.04 0.02 0.00 0.01 0.01
3.2: 0.22 0.04 0.01 0.00 0.01 0.01
3.4: 0.21 0.05 0.02 0.00 0.01 0.01
3.6: 0.29 0.06 0.03 0.01 0.01 0.01
3.8: 0.21 0.05 0.03 0.00 0.00 0.01
4.0: 0.28 0.08 0.05 0.00 0.00 0.01
4.2: 0.41 0.14 0.09 0.00 0.01 0.01
4.4: 0.52 0.20 0.12 0.00 0.01 0.02
4.6: 0.46 0.17 0.10 0.00 0.01 0.02
4.8: 0.30 0.10 0.05 0.00 0.00 0.01
5.0: 0.14 0.04 0.02 0.00 0.00 0.00
5.2: 0.11 0.02 0.01 0.00 0.00 0.00
5.4: 0.08 0.02 0.01 0.00 0.00 0.00
5.6: 0.10 0.01 0.01 0.00 0.00 0.00
5.8: 0.10 0.01 0.00 0.00 0.00 0.00
6.0: 0.10 0.01 0.00 0.00 0.00 0.00
6.2: 0.03 0.00 0.00 0.00 0.00 0.00
6.4: 0.04 0.00 0.00 0.01 0.00 0.00
6.6: 0.16 0.01 0.00 0.02 0.00 0.00
6.8: 0.18 0.01 0.00 0.02 0.00 0.00
7.0: 0.25 0.02 0.00 0.03 0.00 0.00
7.2: 0.27 0.03 0.00 0.03 0.00 0.00
7.4: 0.34 0.03 0.00 0.05 0.00 0.00
7.6: 0.33 0.04 0.00 0.07 0.00 0.00
7.8: 0.31 0.04 0.00 0.08 0.00 0.00
8.0: 0.29 0.04 0.00 0.08 0.00 0.00
8.2: 0.33 0.04 0.00 0.08 0.00 0.00
8.4: 0.27 0.03 0.00 0.06 0.00 0.00
8.6: 0.25 0.03 0.00 0.05 0.00 0.00
8.8: 0.27 0.04 0.00 0.06 0.00 0.00
9.0: 0.36 0.06 0.00 0.09 0.00 0.00
9.2: 0.35 0.06 0.00 0.10 0.00 0.00
9.4: 0.41 0.08 0.00 0.12 0.00 0.00
9.6: 0.40 0.08 0.00 0.11 0.00 0.00
9.8: 0.36 0.07 0.00 0.10 0.00 0.00
10.0: 0.39 0.08 0.00 0.11 0.00 0.00
10.2: 0.40 0.08 0.00 0.12 0.00 0.00
10.4: 0.42 0.09 0.00 0.13 0.00 0.00
10.6: 0.40 0.09 0.00 0.12 0.00 0.00

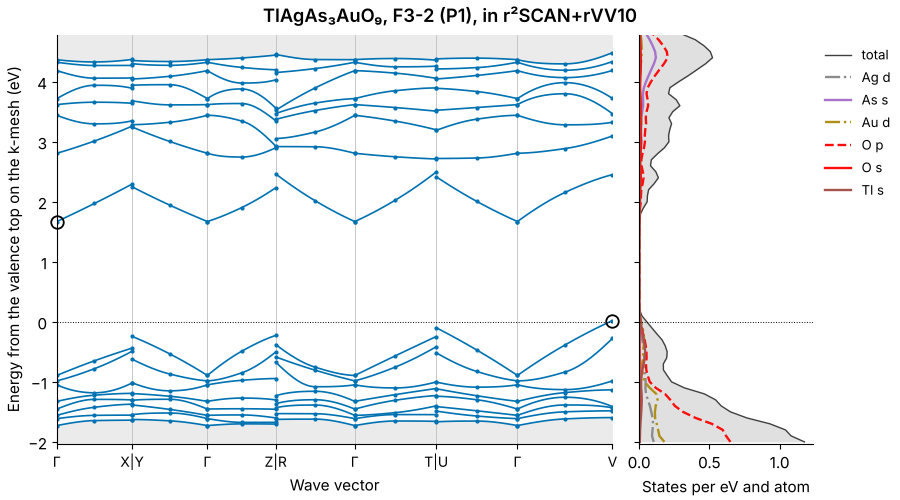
Bands and density of states of F3-2, in its cell of 30 atoms. The gap is 1.65 eV and indirect. The valence top lies at V with most weight on Tl s, and the conduction bottom at Γ with most on O p. Dots are calculated levels and lines join them in order of energy; only 16 bands round the valence top were kept, and any others lie in the grey areas. Rings mark the band edges.

S1767, an ordered state, has 15 atoms in the cell that was calculated.
Relaxed:
P1; a 5.708, b 6.112, c 7.165, α 76.6, β 85.2, γ 76.4
Tl 0.504 0.109 0.054
Ag 0.483 0.729 0.648
As 0.117 0.693 0.301
As 0.070 0.297 0.650
As 0.925 0.534 0.978
Au 0.780 0.059 0.497
O 0.088 0.530 0.752
O 0.132 0.663 0.064
O 0.253 0.059 0.751
O 0.768 0.316 0.641
O 0.329 0.814 0.339
O 0.824 0.800 0.351
O 0.664 0.719 0.933
O 0.946 0.266 0.091
O 0.187 0.399 0.420
Tl has 6 O at 2.66–3.11 Å; Ag has 6 O at 2.34–2.79 Å; As has 4 O at 1.63–1.80 Å; Au has 2 O at 2.05–2.06 Å.
By those neighbours, the Tl polyhedra share corners with one another and form chains; no two Ag share an anion; the As polyhedra share corners with one another and form chains; no two Au share an anion. All the bonds between cations and anions together form a three-dimensional network.
Volume 15.74 Å³/atom. Energy +102.2 meV/atom above DFT's lowest, where the learned potential had +77.8 above its own lowest of these.
On the final k-mesh, 4×4×4, the largest force is 0.019 eV/Å.
The gap is 2.16 eV, and the smallest direct one 2.29 eV.
The valence top lies at U, and is 56% Ag d, 25% O p, 9% Au d and 3% Tl s. Its inverse masses along x, y and z are 0.10, 0.06 and 0.09 per electron mass.
The conduction bottom lies at Γ, and is 33% O p, 17% As s, 15% O s, 12% Au d and 8% Tl s. Its inverse masses along x, y and z are 0.90, 0.85 and 0.82 per electron mass.
The relaxation and the bands in r²SCAN+rVV10 took 1370 s on 16 CPU cores (AMD EPYC).
In our DFT code, on that code's own k-mesh, r²SCAN without rVV10 gives a gap of 2.24 eV and the hybrid with 19.9% exact exchange 3.96 eV. That share is 1/ε∞, with ε∞ = 5.03 from r²SCAN's linear response for S32, since this one's own ε∞ wasn't calculated. Adding the shift gives 3.89 eV.

S32, an ordered state, has 30 atoms in the cell that was calculated.
Its relaxation, from the learned potential's structure, with the volume in Å³/atom, the pressure in GPa, the largest force in eV/Å and the energy in meV/atom above the last step's:
12.727 +3.28 0.407 +2.98
12.914 +0.28 0.102 +0.53
12.988 -0.79 0.105 +0.59
12.941 -0.01 0.015 0.00
Relaxed:
C2/m; a 14.684, b 8.462, c 6.412, α 90.0, β 102.9, γ 90.0
Tl 4i 0.632 0.500 0.023
Ag 4i 0.667 0.000 0.994
As 8j 0.668 0.831 0.496
As 4h 0.000 0.836 0.500
Au 4g 0.000 0.685 0.000
O 4i 0.641 0.000 0.654
O 8j 0.955 0.688 0.675
O 8j 0.785 0.808 0.668
O 4i 0.693 0.000 0.335
O 8j 0.882 0.807 0.345
O 4i 0.977 0.000 0.667
Tl has 6 O at 2.64–2.84 Å; Ag has 2 O at 2.13 Å; As has 6 O at 1.81–1.90 Å; Au has 2 O at 2.04 Å.
By those neighbours, the Tl polyhedra share edges with one another and form isolated groups; no two Ag share an anion; the As polyhedra share edges with one another and form sheets; no two Au share an anion. All the bonds between cations and anions together form a three-dimensional network.

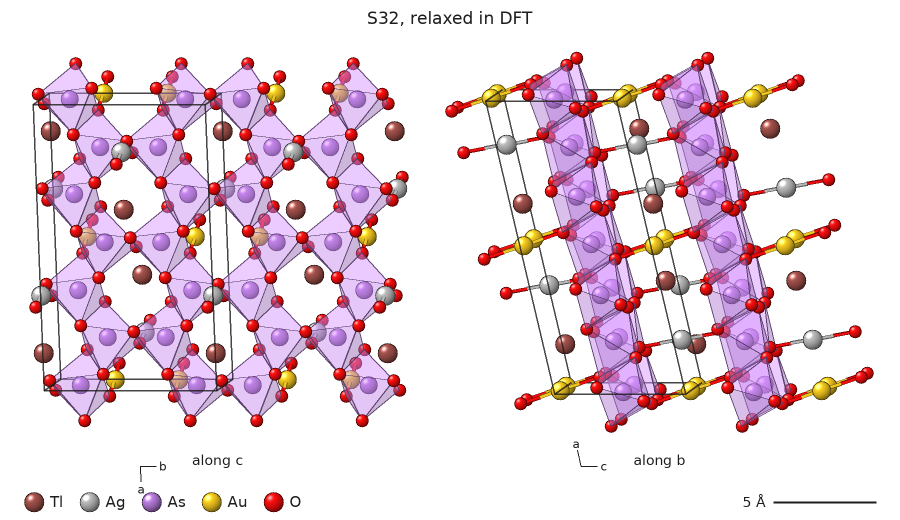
S32, relaxed in DFT, seen along c (left) and along b (right), with its conventional cell outlined. Polyhedra are drawn round As, and the bonds of Tl are left out.

Volume 12.94 Å³/atom. Energy 0.0 meV/atom above DFT's lowest, where the learned potential had +3.6 above its own lowest of these.
On the final k-mesh, 4×3×3, the largest force is 0.015 eV/Å.
The gap is 1.62 eV, and the smallest direct one 2.43 eV.
The valence top lies at k = (0.500, 0.333, 0.333) in the calculated cell's axes, and is 27% O p, 25% Ag d, 21% Tl s and 20% Au d. Its inverse masses along x, y and z are 1.62, 0.73 and 0.86 per electron mass.
The conduction bottom lies at Γ, and is 25% O p, 15% O s, 14% As s, 11% Au d and 7% Ag d. Its inverse masses along x, y and z are 1.62, 1.08 and 1.65 per electron mass.
The relaxation and the bands in r²SCAN+rVV10 took 1107 s on 16 CPU cores (AMD EPYC).
In our DFT code, on that code's own k-mesh, r²SCAN without rVV10 gives a gap of 1.74 eV and the hybrid with 19.9% exact exchange 3.07 eV. That share is 1/ε∞, with ε∞ = 5.03 from r²SCAN's linear response for this state. Adding the shift gives 2.95 eV.
The bands nearest the valence top, in eV from it:
Γ: -1.93 -1.77 -1.75 -1.48 -1.46 -1.10 -1.03 -0.81 1.62 2.90 2.96 3.13 3.27 3.95 4.20 4.22
C: -1.86 -1.74 -1.62 -1.59 -1.51 -1.11 -0.78 -0.46 2.01 2.72 2.90 2.96 3.85 4.07 4.11 4.37
C_2: -1.86 -1.74 -1.62 -1.59 -1.51 -1.11 -0.78 -0.46 2.01 2.72 2.90 2.96 3.85 4.07 4.11 4.37
Y_2: -1.86 -1.83 -1.67 -1.41 -1.39 -1.18 -0.79 -0.47 2.20 2.49 2.86 2.92 3.76 4.15 4.20 4.24
M_2: -1.76 -1.56 -1.54 -1.54 -1.32 -1.26 -0.31 -0.02 2.84 3.23 3.33 3.39 3.40 3.84 4.03 4.06
D: -1.68 -1.66 -1.45 -1.39 -1.29 -0.95 -0.53 -0.02 3.07 3.12 3.15 3.35 3.62 3.76 3.85 3.87
D_2: -1.68 -1.66 -1.45 -1.39 -1.29 -0.95 -0.53 -0.02 3.07 3.12 3.15 3.35 3.62 3.76 3.85 3.87
A: -1.64 -1.62 -1.53 -1.41 -1.32 -1.03 -0.79 -0.74 2.31 2.91 3.21 3.36 3.43 3.45 4.21 4.24
L_2: -1.70 -1.62 -1.43 -1.39 -1.16 -1.13 -0.36 -0.19 3.05 3.08 3.16 3.37 3.58 3.74 3.91 4.09
V_2: -1.81 -1.81 -1.61 -1.59 -1.43 -1.24 -0.69 -0.64 1.96 2.43 3.09 3.44 3.79 4.00 4.22 4.26
0.2 of the way from Γ to C: -1.86 -1.76 -1.74 -1.51 -1.45 -1.13 -0.97 -0.81 1.66 2.87 2.89 3.05 3.55 3.99 4.12 4.23
0.4 of the way from Γ to C: -1.82 -1.73 -1.73 -1.57 -1.45 -1.14 -0.84 -0.81 1.75 2.69 2.87 3.25 3.75 3.93 4.13 4.26
0.6 of the way from Γ to C: -1.83 -1.71 -1.67 -1.63 -1.48 -1.12 -0.80 -0.68 1.85 2.61 2.90 3.53 3.68 3.80 4.22 4.29
0.8 of the way from Γ to C: -1.85 -1.69 -1.68 -1.60 -1.52 -1.10 -0.79 -0.54 1.93 2.62 2.92 3.29 3.82 3.88 4.21 4.32
0.2 of the way from C_2 to Y_2: -1.86 -1.77 -1.61 -1.57 -1.48 -1.11 -0.79 -0.44 2.05 2.77 2.79 2.92 3.85 4.07 4.12 4.39
0.4 of the way from C_2 to Y_2: -1.86 -1.79 -1.63 -1.51 -1.45 -1.13 -0.79 -0.45 2.10 2.67 2.83 2.90 3.83 4.07 4.15 4.34
0.6 of the way from C_2 to Y_2: -1.85 -1.81 -1.65 -1.45 -1.43 -1.15 -0.79 -0.45 2.15 2.58 2.88 2.88 3.79 4.10 4.17 4.29
0.8 of the way from C_2 to Y_2: -1.85 -1.82 -1.66 -1.42 -1.41 -1.17 -0.79 -0.46 2.19 2.51 2.87 2.91 3.77 4.13 4.19 4.26
0.2 of the way from Y_2 to Γ: -1.85 -1.84 -1.68 -1.41 -1.37 -1.17 -0.87 -0.47 2.14 2.50 2.64 3.29 3.75 4.05 4.24 4.24
0.4 of the way from Y_2 to Γ: -1.85 -1.83 -1.70 -1.43 -1.30 -1.15 -1.06 -0.51 1.97 2.56 2.60 3.69 3.72 3.83 4.23 4.29
0.6 of the way from Y_2 to Γ: -1.88 -1.80 -1.72 -1.44 -1.26 -1.21 -1.13 -0.61 1.79 2.65 2.69 3.54 3.62 3.99 4.11 4.23
0.8 of the way from Y_2 to Γ: -1.92 -1.78 -1.75 -1.45 -1.42 -1.11 -1.10 -0.74 1.67 2.79 2.83 3.29 3.42 3.98 4.13 4.22
0.2 of the way from Γ to M_2: -1.88 -1.75 -1.71 -1.47 -1.43 -1.13 -1.11 -0.69 1.73 2.90 2.91 3.32 3.41 3.97 4.14 4.24
0.4 of the way from Γ to M_2: -1.86 -1.73 -1.63 -1.51 -1.25 -1.16 -1.15 -0.46 1.97 2.96 2.97 3.59 3.71 4.00 4.01 4.18
0.6 of the way from Γ to M_2: -1.79 -1.71 -1.58 -1.54 -1.29 -1.20 -0.76 -0.24 2.28 3.09 3.13 3.59 3.82 3.95 4.00 4.06
0.8 of the way from Γ to M_2: -1.79 -1.60 -1.55 -1.55 -1.30 -1.24 -0.43 -0.08 2.62 3.19 3.31 3.44 3.61 3.79 4.04 4.18
0.2 of the way from M_2 to D: -1.77 -1.58 -1.53 -1.53 -1.31 -1.24 -0.32 -0.02 2.85 3.22 3.34 3.40 3.40 3.84 3.94 4.01
0.4 of the way from M_2 to D: -1.78 -1.60 -1.51 -1.50 -1.30 -1.19 -0.34 -0.01 2.89 3.20 3.35 3.40 3.42 3.80 3.85 3.95
0.6 of the way from M_2 to D: -1.75 -1.62 -1.49 -1.46 -1.29 -1.12 -0.39 0.00 2.95 3.18 3.30 3.42 3.47 3.74 3.85 3.88
0.8 of the way from M_2 to D: -1.71 -1.65 -1.47 -1.42 -1.29 -1.03 -0.45 0.00 3.01 3.15 3.22 3.43 3.53 3.73 3.83 3.86
0.2 of the way from D_2 to A: -1.67 -1.65 -1.43 -1.35 -1.30 -0.86 -0.67 -0.11 3.07 3.08 3.13 3.15 3.64 3.84 3.90 4.03
0.4 of the way from D_2 to A: -1.66 -1.63 -1.43 -1.33 -1.32 -0.81 -0.80 -0.28 2.83 3.03 3.10 3.19 3.55 3.86 3.97 4.28
0.6 of the way from D_2 to A: -1.64 -1.63 -1.45 -1.38 -1.30 -0.94 -0.77 -0.51 2.57 2.98 3.15 3.21 3.47 3.75 4.06 4.29
0.8 of the way from D_2 to A: -1.63 -1.63 -1.51 -1.40 -1.31 -1.01 -0.76 -0.70 2.38 2.93 3.21 3.25 3.44 3.58 4.14 4.29
0.2 of the way from A to Γ: -1.65 -1.62 -1.53 -1.44 -1.28 -1.09 -0.81 -0.76 2.21 2.90 3.33 3.34 3.36 3.46 4.21 4.22
0.4 of the way from A to Γ: -1.69 -1.61 -1.51 -1.51 -1.24 -1.21 -0.91 -0.79 2.02 2.89 3.19 3.28 3.42 3.65 4.20 4.22
0.6 of the way from A to Γ: -1.80 -1.65 -1.59 -1.48 -1.41 -1.15 -0.99 -0.84 1.84 2.91 3.04 3.21 3.37 3.94 4.10 4.21
0.8 of the way from A to Γ: -1.91 -1.73 -1.69 -1.48 -1.47 -1.11 -1.02 -0.84 1.69 2.93 2.94 3.15 3.30 3.99 4.15 4.22
0.2 of the way from L_2 to Γ: -1.69 -1.61 -1.48 -1.43 -1.16 -1.13 -0.40 -0.33 2.70 3.02 3.27 3.47 3.62 3.67 3.96 4.11
0.4 of the way from L_2 to Γ: -1.70 -1.66 -1.56 -1.46 -1.24 -1.12 -0.66 -0.49 2.28 2.93 3.16 3.46 3.69 3.85 4.00 4.17
0.6 of the way from L_2 to Γ: -1.78 -1.69 -1.60 -1.48 -1.35 -1.16 -0.94 -0.64 1.95 2.88 3.03 3.26 3.82 3.93 4.00 4.22
0.8 of the way from L_2 to Γ: -1.86 -1.73 -1.70 -1.49 -1.46 -1.14 -1.02 -0.76 1.72 2.89 2.99 3.08 3.52 3.99 4.13 4.20
0.2 of the way from Γ to V_2: -1.88 -1.76 -1.75 -1.49 -1.44 -1.13 -1.01 -0.79 1.66 2.86 2.87 3.11 3.49 3.98 4.14 4.21
0.4 of the way from Γ to V_2: -1.83 -1.75 -1.73 -1.50 -1.42 -1.18 -0.93 -0.74 1.74 2.69 2.85 3.26 3.69 4.01 4.11 4.27
0.6 of the way from Γ to V_2: -1.81 -1.77 -1.69 -1.52 -1.42 -1.22 -0.82 -0.69 1.84 2.54 2.90 3.45 3.73 3.91 4.21 4.30
0.8 of the way from Γ to V_2: -1.81 -1.79 -1.65 -1.56 -1.43 -1.24 -0.72 -0.66 1.92 2.46 3.01 3.52 3.75 3.90 4.24 4.32
The density of states per eV and atom, smeared by 0.1 eV, against the energy in eV from the valence top. An orbital's share counts only what lies in the atoms' spheres. Energies with no states are left out. Columns: total, O p, As s, As p, As d, Ag d, Au d, Tl p.
-8.0: 0.38 0.18 0.00 0.09 0.00 0.00 0.02 0.00
-7.8: 0.33 0.16 0.00 0.07 0.01 0.00 0.02 0.00
-7.6: 0.36 0.17 0.00 0.07 0.01 0.00 0.02 0.00
-7.4: 0.34 0.17 0.00 0.07 0.01 0.01 0.01 0.00
-7.2: 0.49 0.24 0.00 0.10 0.01 0.01 0.01 0.00
-7.0: 0.54 0.27 0.00 0.10 0.01 0.01 0.01 0.00
-6.8: 0.53 0.27 0.00 0.10 0.01 0.00 0.01 0.00
-6.6: 0.36 0.18 0.00 0.07 0.01 0.00 0.01 0.00
-6.4: 0.39 0.20 0.00 0.07 0.01 0.00 0.01 0.00
-6.2: 0.24 0.13 0.00 0.04 0.01 0.00 0.01 0.00
-6.0: 0.20 0.10 0.00 0.04 0.01 0.00 0.00 0.00
-5.8: 0.31 0.17 0.00 0.05 0.01 0.01 0.01 0.00
-5.6: 0.27 0.13 0.00 0.03 0.01 0.01 0.01 0.00
-5.4: 0.27 0.11 0.00 0.01 0.01 0.01 0.02 0.00
-5.2: 0.42 0.19 0.00 0.03 0.01 0.03 0.03 0.00
-5.0: 0.49 0.24 0.00 0.03 0.02 0.03 0.04 0.00
-4.8: 0.49 0.24 0.00 0.03 0.02 0.02 0.04 0.00
-4.6: 0.53 0.23 0.00 0.02 0.02 0.04 0.07 0.00
-4.4: 0.66 0.28 0.00 0.02 0.02 0.06 0.11 0.00
-4.2: 0.64 0.26 0.00 0.01 0.02 0.07 0.11 0.00
-4.0: 0.84 0.29 0.00 0.02 0.02 0.13 0.19 0.00
-3.8: 1.07 0.37 0.00 0.02 0.03 0.19 0.24 0.00
-3.6: 1.10 0.40 0.00 0.02 0.03 0.21 0.22 0.00
-3.4: 0.93 0.40 0.00 0.02 0.03 0.17 0.13 0.00
-3.2: 0.83 0.42 0.00 0.01 0.03 0.11 0.09 0.00
-3.0: 0.83 0.40 0.00 0.01 0.03 0.15 0.08 0.00
-2.8: 1.17 0.46 0.00 0.01 0.03 0.35 0.10 0.00
-2.6: 1.27 0.58 0.00 0.01 0.03 0.27 0.14 0.00
-2.4: 1.28 0.56 0.00 0.01 0.03 0.26 0.22 0.00
-2.2: 1.06 0.53 0.00 0.01 0.02 0.14 0.19 0.00
-2.0: 1.03 0.61 0.00 0.01 0.02 0.08 0.12 0.00
-1.8: 0.78 0.40 0.00 0.01 0.02 0.09 0.12 0.00
-1.6: 0.67 0.30 0.00 0.00 0.01 0.08 0.15 0.00
-1.4: 0.49 0.21 0.00 0.00 0.01 0.07 0.10 0.00
-1.2: 0.33 0.10 0.00 0.00 0.01 0.05 0.06 0.00
-1.0: 0.16 0.04 0.00 0.00 0.00 0.03 0.03 0.00
-0.8: 0.17 0.04 0.00 0.00 0.00 0.04 0.02 0.00
-0.6: 0.18 0.04 0.00 0.00 0.00 0.04 0.03 0.00
-0.4: 0.16 0.04 0.00 0.00 0.00 0.03 0.02 0.00
-0.2: 0.09 0.02 0.00 0.00 0.00 0.02 0.01 0.00
0.0: 0.03 0.01 0.00 0.00 0.00 0.01 0.00 0.00
1.6: 0.01 0.00 0.00 0.00 0.00 0.00 0.00 0.00
1.8: 0.03 0.01 0.00 0.00 0.00 0.00 0.00 0.00
2.0: 0.06 0.01 0.01 0.00 0.00 0.00 0.01 0.00
2.2: 0.07 0.02 0.01 0.00 0.00 0.00 0.01 0.00
2.4: 0.10 0.02 0.01 0.00 0.00 0.00 0.01 0.00
2.6: 0.11 0.02 0.01 0.00 0.00 0.01 0.01 0.01
2.8: 0.18 0.04 0.02 0.00 0.00 0.01 0.01 0.01
3.0: 0.33 0.07 0.02 0.01 0.00 0.01 0.02 0.03
3.2: 0.22 0.04 0.01 0.00 0.00 0.01 0.01 0.02
3.4: 0.21 0.04 0.02 0.00 0.00 0.01 0.01 0.02
3.6: 0.26 0.06 0.03 0.00 0.00 0.01 0.01 0.02
3.8: 0.31 0.09 0.05 0.00 0.00 0.00 0.01 0.01
4.0: 0.32 0.11 0.06 0.00 0.00 0.00 0.01 0.01
4.2: 0.47 0.18 0.11 0.00 0.01 0.01 0.01 0.01
4.4: 0.56 0.21 0.12 0.01 0.01 0.01 0.02 0.01
4.6: 0.29 0.10 0.05 0.00 0.00 0.00 0.01 0.01
4.8: 0.16 0.05 0.02 0.00 0.00 0.00 0.00 0.01
5.0: 0.14 0.03 0.01 0.00 0.00 0.00 0.00 0.01
5.2: 0.06 0.01 0.00 0.00 0.00 0.00 0.00 0.00
5.4: 0.12 0.02 0.01 0.00 0.00 0.00 0.00 0.01
5.6: 0.13 0.02 0.01 0.00 0.00 0.00 0.00 0.01
5.8: 0.06 0.01 0.00 0.00 0.00 0.00 0.00 0.01
6.0: 0.01 0.00 0.00 0.00 0.00 0.00 0.00 0.00
6.2: 0.02 0.00 0.00 0.00 0.00 0.00 0.00 0.00
6.4: 0.13 0.01 0.00 0.02 0.00 0.00 0.00 0.02
6.6: 0.22 0.02 0.00 0.02 0.00 0.00 0.00 0.03
6.8: 0.29 0.03 0.00 0.03 0.00 0.00 0.00 0.04
7.0: 0.29 0.03 0.00 0.03 0.00 0.00 0.00 0.05
7.2: 0.30 0.03 0.00 0.04 0.00 0.00 0.00 0.05
7.4: 0.24 0.03 0.00 0.05 0.00 0.00 0.00 0.02
7.6: 0.35 0.05 0.00 0.10 0.00 0.00 0.00 0.03
7.8: 0.29 0.04 0.00 0.08 0.00 0.00 0.00 0.02
8.0: 0.31 0.04 0.00 0.07 0.00 0.00 0.00 0.03
8.2: 0.31 0.04 0.00 0.07 0.00 0.00 0.00 0.02
8.4: 0.26 0.03 0.00 0.05 0.00 0.00 0.00 0.01
8.6: 0.26 0.03 0.00 0.05 0.00 0.00 0.00 0.02
8.8: 0.30 0.04 0.00 0.07 0.00 0.00 0.00 0.02
9.0: 0.30 0.05 0.00 0.09 0.00 0.00 0.00 0.01
9.2: 0.38 0.07 0.00 0.11 0.01 0.00 0.00 0.01
9.4: 0.37 0.07 0.00 0.10 0.01 0.00 0.00 0.01
9.6: 0.50 0.10 0.00 0.14 0.01 0.00 0.00 0.02
9.8: 0.45 0.09 0.00 0.14 0.01 0.00 0.00 0.01
10.0: 0.51 0.11 0.00 0.16 0.01 0.00 0.00 0.01
10.2: 0.43 0.10 0.00 0.14 0.01 0.00 0.00 0.01
10.4: 0.48 0.11 0.00 0.15 0.01 0.00 0.00 0.01
10.6: 0.47 0.11 0.00 0.14 0.01 0.00 0.00 0.02
10.8: 0.34 0.07 0.00 0.08 0.01 0.00 0.00 0.02
11.0: 0.31 0.06 0.00 0.06 0.01 0.00 0.00 0.01
11.2: 0.30 0.06 0.00 0.06 0.01 0.00 0.00 0.01
11.4: 0.35 0.08 0.00 0.08 0.01 0.00 0.00 0.00
11.6: 0.48 0.10 0.00 0.10 0.01 0.00 0.00 0.01
11.8: 0.40 0.07 0.00 0.05 0.01 0.00 0.00 0.01
12.0: 0.44 0.08 0.00 0.06 0.01 0.00 0.00 0.01
12.2: 0.43 0.07 0.00 0.05 0.01 0.00 0.00 0.00
12.4: 0.37 0.06 0.00 0.04 0.01 0.00 0.00 0.00
12.6: 0.29 0.04 0.00 0.02 0.01 0.00 0.00 0.01
12.8: 0.26 0.03 0.00 0.01 0.01 0.00 0.00 0.00
13.0: 0.34 0.04 0.00 0.01 0.02 0.00 0.01 0.01
13.2: 0.38 0.04 0.00 0.01 0.04 0.00 0.01 0.01
13.4: 0.52 0.06 0.00 0.02 0.07 0.00 0.00 0.01
13.6: 0.56 0.07 0.00 0.02 0.07 0.00 0.01 0.00
13.8: 0.55 0.07 0.00 0.02 0.05 0.01 0.01 0.00
14.0: 0.59 0.08 0.00 0.02 0.05 0.01 0.01 0.01

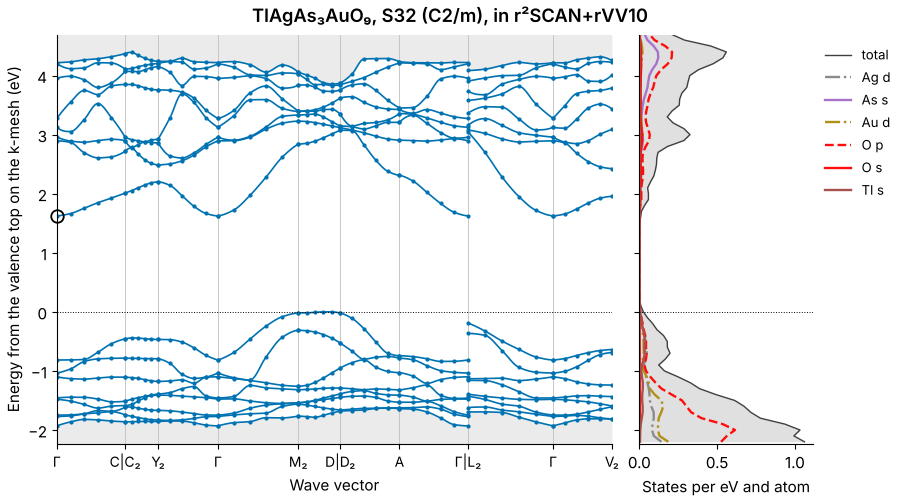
Bands and density of states of S32, in its cell of 30 atoms. The gap is 1.62 eV and indirect. The valence top lies at k = (0.50, 0.33, 0.33) in the calculated cell's axes with most weight on O p, and the conduction bottom at Γ with most on O p. Dots are calculated levels and lines join them in order of energy; only 16 bands round the valence top were kept, and any others lie in the grey areas. A ring marks the conduction bottom.

S47, an ordered state, has 60 atoms in the cell that was calculated.
Its relaxation, from the learned potential's structure, with the volume in Å³/atom, the pressure in GPa, the largest force in eV/Å and the energy in meV/atom above the last step's:
13.160 +3.25 0.487 +3.69
13.353 +2.24 0.481 +3.52
13.333 -0.04 0.065 +0.09
13.309 -0.01 0.023 0.00
Relaxed:
C2/m; a 14.606, b 8.421, c 12.993, α 90.0, β 92.1, γ 90.0
Tl 4i 0.598 0.000 0.938
Tl 4i 0.898 0.000 0.934
Ag 4i 0.745 0.500 0.920
Ag 4i 0.881 0.000 0.513
As 8j 0.903 0.330 0.737
As 8j 0.737 0.829 0.728
As 8j 0.573 0.336 0.732
Au 4h 0.000 0.691 0.500
Au 4i 0.826 0.500 0.506
O 8j 0.804 0.304 0.816
O 4i 0.947 0.500 0.812
O 8j 0.840 0.189 0.654
O 8j 0.506 0.816 0.656
O 8j 0.972 0.190 0.813
O 4i 0.855 0.500 0.660
O 8j 0.637 0.809 0.809
O 4i 0.774 0.000 0.807
O 8j 0.672 0.685 0.652
O 4i 0.693 0.000 0.649
O 4i 0.613 0.500 0.812
O 4i 0.527 0.500 0.651
Tl has 3 O at 2.40–2.70 Å; Ag has 3 or 6 O at 2.32–2.74 Å; As has 6 O at 1.81–1.87 Å; Au has 2 O at 2.02–2.03 Å.
By those neighbours, no two Tl share an anion; the Ag polyhedra share edges with one another and form isolated groups; the As polyhedra share edges with one another and form sheets; no two Au share an anion. All the bonds between cations and anions together form sheets.

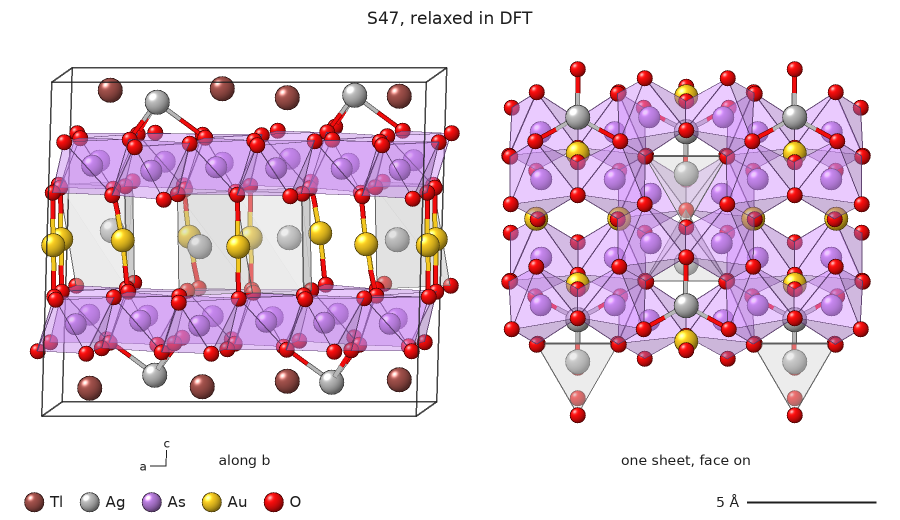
S47, relaxed in DFT, seen along b (left) and as one sheet, face on (right), with its conventional cell outlined. Polyhedra are drawn round Ag and As where four to nine neighbours enclose it, and the bonds of Tl are left out.

Volume 13.31 Å³/atom. Energy +9.9 meV/atom above DFT's lowest, where the learned potential had +5.0 above its own lowest of these.
On the final k-mesh, 3×3×2, the largest force is 0.023 eV/Å.
The gap is 1.35 eV, and the smallest direct one 1.41 eV.
The valence top lies at k = (0.333, 0.333, 0.000) in the calculated cell's axes, and is 55% Au d, 18% O p, 13% Ag d and 8% Au s. Its inverse masses along x, y and z are 0.35, -0.05 and 0.28 per electron mass.
The conduction bottom lies at k = (0.000, 0.000, 0.500) in the calculated cell's axes, and is 25% As s, 23% O s, 18% O p, 12% Au d and 9% Ag s. Its inverse masses along x, y and z are 2.63, 2.24 and 2.90 per electron mass.
The relaxation and the bands in r²SCAN+rVV10 took 7008 s on 16 CPU cores (Intel(R) Xeon(R) Processor).
In our DFT code, on that code's own k-mesh, r²SCAN without rVV10 gives a gap of 1.37 eV and the hybrid with 19.9% exact exchange 2.75 eV. That share is 1/ε∞, with ε∞ = 5.03 from r²SCAN's linear response for S32, since this one's own ε∞ wasn't calculated. Adding the shift gives 2.73 eV.
The density of states per eV and atom, smeared by 0.1 eV, against the energy in eV from the valence top. An orbital's share counts only what lies in the atoms' spheres. Energies with no states are left out. Columns: total, O p, As s, As p, Ag d, Au d.
-8.0: 0.33 0.16 0.00 0.08 0.00 0.01
-7.8: 0.26 0.12 0.00 0.05 0.00 0.01
-7.6: 0.34 0.17 0.00 0.07 0.00 0.01
-7.4: 0.40 0.19 0.00 0.08 0.00 0.01
-7.2: 0.47 0.23 0.00 0.10 0.00 0.01
-7.0: 0.51 0.26 0.00 0.10 0.00 0.01
-6.8: 0.54 0.28 0.00 0.11 0.00 0.01
-6.6: 0.32 0.17 0.00 0.06 0.00 0.00
-6.4: 0.33 0.17 0.00 0.06 0.00 0.01
-6.2: 0.30 0.15 0.00 0.05 0.00 0.01
-6.0: 0.24 0.12 0.00 0.04 0.00 0.01
-5.8: 0.38 0.20 0.00 0.06 0.00 0.01
-5.6: 0.34 0.17 0.00 0.04 0.00 0.01
-5.4: 0.19 0.09 0.00 0.01 0.00 0.01
-5.2: 0.27 0.13 0.00 0.02 0.00 0.01
-5.0: 0.43 0.23 0.00 0.04 0.01 0.02
-4.8: 0.44 0.23 0.00 0.03 0.01 0.03
-4.6: 0.41 0.21 0.00 0.02 0.01 0.03
-4.4: 0.40 0.20 0.00 0.01 0.01 0.04
-4.2: 0.53 0.26 0.00 0.01 0.04 0.07
-4.0: 0.85 0.42 0.00 0.02 0.08 0.09
-3.8: 0.94 0.47 0.00 0.02 0.10 0.09
-3.6: 0.80 0.41 0.00 0.01 0.07 0.09
-3.4: 0.93 0.48 0.00 0.01 0.09 0.11
-3.2: 0.95 0.46 0.00 0.01 0.13 0.12
-3.0: 0.99 0.46 0.00 0.01 0.15 0.14
-2.8: 1.07 0.52 0.00 0.01 0.18 0.12
-2.6: 1.15 0.53 0.00 0.01 0.25 0.12
-2.4: 1.07 0.51 0.00 0.01 0.20 0.12
-2.2: 1.03 0.48 0.00 0.01 0.19 0.13
-2.0: 1.00 0.45 0.00 0.01 0.15 0.19
-1.8: 0.81 0.27 0.00 0.01 0.16 0.23
-1.6: 1.01 0.27 0.00 0.01 0.28 0.29
-1.4: 0.72 0.18 0.00 0.00 0.22 0.21
-1.2: 0.61 0.15 0.00 0.00 0.24 0.12
-1.0: 0.49 0.14 0.00 0.00 0.15 0.12
-0.8: 0.15 0.04 0.00 0.00 0.05 0.02
-0.6: 0.20 0.04 0.00 0.00 0.05 0.06
-0.4: 0.16 0.03 0.00 0.00 0.03 0.06
-0.2: 0.06 0.01 0.00 0.00 0.01 0.03
0.0: 0.13 0.02 0.00 0.00 0.01 0.06
0.2: 0.01 0.00 0.00 0.00 0.00 0.01
1.4: 0.02 0.00 0.00 0.00 0.00 0.00
1.6: 0.01 0.00 0.00 0.00 0.00 0.00
1.8: 0.08 0.01 0.00 0.00 0.00 0.00
2.0: 0.10 0.01 0.01 0.00 0.00 0.00
2.2: 0.07 0.01 0.00 0.00 0.00 0.00
2.4: 0.11 0.02 0.01 0.00 0.00 0.01
2.6: 0.09 0.02 0.01 0.00 0.00 0.00
2.8: 0.12 0.03 0.01 0.00 0.00 0.01
3.0: 0.14 0.03 0.01 0.00 0.00 0.01
3.2: 0.15 0.03 0.02 0.00 0.00 0.01
3.4: 0.18 0.04 0.02 0.00 0.00 0.01
3.6: 0.22 0.06 0.03 0.00 0.00 0.01
3.8: 0.29 0.09 0.06 0.00 0.00 0.01
4.0: 0.36 0.12 0.08 0.00 0.00 0.01
4.2: 0.47 0.17 0.11 0.00 0.00 0.01
4.4: 0.44 0.16 0.09 0.00 0.00 0.02
4.6: 0.43 0.12 0.06 0.01 0.00 0.03
4.8: 0.35 0.09 0.03 0.01 0.00 0.02
5.0: 0.23 0.05 0.02 0.01 0.00 0.01
5.2: 0.16 0.03 0.01 0.00 0.00 0.00
5.4: 0.10 0.02 0.00 0.00 0.00 0.00
5.6: 0.20 0.03 0.01 0.01 0.00 0.00
5.8: 0.16 0.02 0.00 0.01 0.00 0.00
6.0: 0.11 0.01 0.00 0.00 0.00 0.00
6.2: 0.08 0.01 0.00 0.00 0.00 0.00
6.4: 0.14 0.01 0.00 0.01 0.00 0.00
6.6: 0.15 0.01 0.00 0.01 0.00 0.00
6.8: 0.24 0.02 0.00 0.02 0.00 0.00
7.0: 0.18 0.02 0.00 0.03 0.00 0.00
7.2: 0.11 0.01 0.00 0.03 0.00 0.00
7.4: 0.18 0.02 0.00 0.04 0.00 0.00
7.6: 0.32 0.04 0.00 0.08 0.00 0.00
7.8: 0.38 0.05 0.00 0.11 0.00 0.00
8.0: 0.35 0.04 0.00 0.09 0.00 0.00
8.2: 0.29 0.04 0.00 0.06 0.00 0.00
8.4: 0.26 0.04 0.00 0.06 0.00 0.00
8.6: 0.32 0.05 0.00 0.07 0.00 0.00
8.8: 0.37 0.06 0.00 0.09 0.00 0.00
9.0: 0.34 0.05 0.00 0.08 0.00 0.00
9.2: 0.41 0.08 0.00 0.11 0.00 0.00
9.4: 0.38 0.07 0.00 0.10 0.00 0.00
9.6: 0.31 0.06 0.00 0.08 0.00 0.00
9.8: 0.31 0.06 0.00 0.09 0.00 0.00
10.0: 0.37 0.07 0.00 0.10 0.00 0.00
10.2: 0.35 0.07 0.00 0.10 0.00 0.00

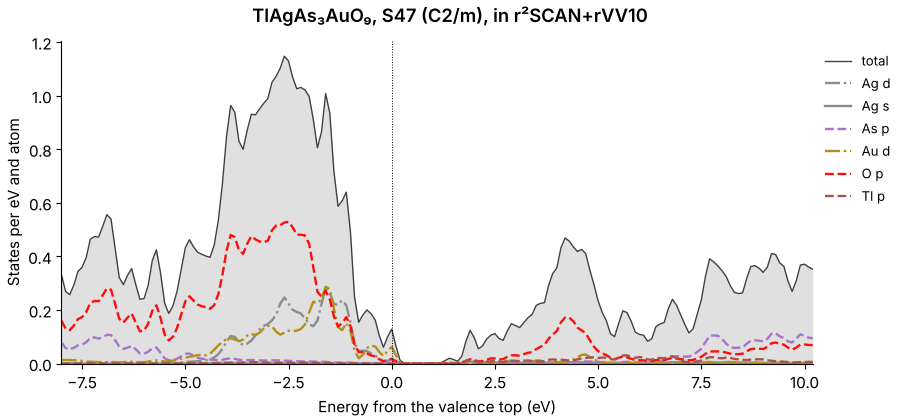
Density of states of S47, smeared by 0.1 eV. The gap on the k-mesh is 1.35 eV. The valence top has most weight on Au d, and the conduction bottom on As s. No bands along a path were calculated for this cell of 60 atoms.

S49, an ordered state, has 60 atoms in the cell that was calculated.
Its relaxation, from the learned potential's structure, with the volume in Å³/atom, the pressure in GPa, the largest force in eV/Å and the energy in meV/atom above the last step's:
13.180 +3.22 0.481 +3.75
13.308 +0.32 0.048 +0.07
13.326 +0.03 0.011 0.00
Relaxed:
C2/m; a 14.606, b 8.423, c 13.740, α 90.0, β 108.9, γ 90.0
Tl 4i 0.921 0.500 0.566
Tl 4i 0.619 0.500 0.557
Ag 4i 0.767 0.000 0.584
Ag 4i 0.878 0.000 0.989
As 8j 0.824 0.672 0.768
As 8j 0.659 0.169 0.769
As 8j 0.994 0.164 0.764
Au 4g 0.000 0.306 0.000
Au 4i 0.826 0.500 0.998
O 8j 0.698 0.694 0.687
O 4i 0.838 0.500 0.691
O 8j 0.787 0.814 0.847
O 8j 0.954 0.686 0.845
O 8j 0.866 0.805 0.686
O 4i 0.803 0.500 0.844
O 8j 0.531 0.188 0.686
O 4i 0.673 0.000 0.692
O 8j 0.619 0.313 0.845
O 4i 0.640 0.000 0.848
O 4i 0.509 0.500 0.683
O 4i 0.975 0.000 0.844
Tl has 3 O at 2.40–2.72 Å; Ag has 3 or 6 O at 2.33–2.80 Å; As has 6 O at 1.81–1.90 Å; Au has 2 O at 2.01–2.02 Å.
By those neighbours, no two Tl share an anion; the Ag polyhedra share edges with one another and form isolated groups; the As polyhedra share edges with one another and form sheets; no two Au share an anion. All the bonds between cations and anions together form sheets.

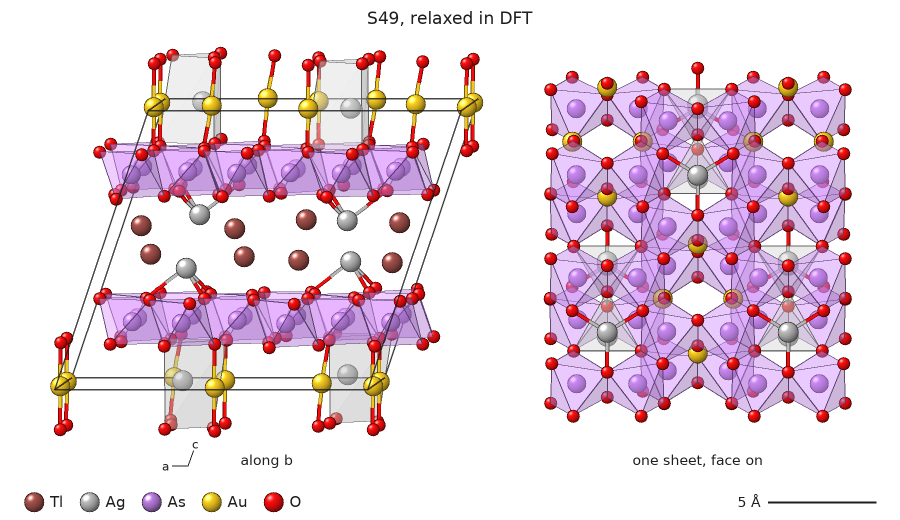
S49, relaxed in DFT, seen along b (left) and as one sheet, face on (right), with its conventional cell outlined. Polyhedra are drawn round Ag and As where four to nine neighbours enclose it, and the bonds of Tl are left out.

Volume 13.33 Å³/atom. Energy +10.1 meV/atom above DFT's lowest, where the learned potential had +5.1 above its own lowest of these.
On the final k-mesh, 3×3×2, the largest force is 0.025 eV/Å.
The gap is 1.41 eV, and the smallest direct one 1.47 eV.
The valence top lies at k = (0.333, 0.000, 0.500) in the calculated cell's axes, and is 57% Au d, 16% O p, 14% Ag d and 9% Au s. Its inverse masses along x, y and z are 0.09, 0.14 and 0.02 per electron mass.
The conduction bottom lies at k = (0.000, 0.000, 0.500) in the calculated cell's axes, and is 25% As s, 23% O s, 19% O p, 13% Au d and 9% Ag s. Its inverse masses along x, y and z are 2.46, 2.09 and 0.78 per electron mass.
The relaxation and the bands in r²SCAN+rVV10 took 6122 s on 16 CPU cores (AMD EPYC).
In our DFT code, on that code's own k-mesh, r²SCAN without rVV10 gives a gap of 1.43 eV and the hybrid with 19.9% exact exchange 2.74 eV. That share is 1/ε∞, with ε∞ = 5.03 from r²SCAN's linear response for S32, since this one's own ε∞ wasn't calculated. Adding the shift gives 2.72 eV.
The density of states per eV and atom, smeared by 0.1 eV, against the energy in eV from the valence top. An orbital's share counts only what lies in the atoms' spheres. Energies with no states are left out. Columns: total, O p, As s, As p, Ag d, Au d.
-8.0: 0.35 0.17 0.00 0.08 0.00 0.01
-7.8: 0.26 0.13 0.00 0.05 0.00 0.01
-7.6: 0.32 0.15 0.00 0.06 0.00 0.01
-7.4: 0.39 0.19 0.00 0.08 0.00 0.01
-7.2: 0.43 0.21 0.00 0.09 0.00 0.01
-7.0: 0.44 0.22 0.00 0.09 0.00 0.01
-6.8: 0.51 0.26 0.00 0.10 0.00 0.01
-6.6: 0.41 0.21 0.00 0.08 0.00 0.01
-6.4: 0.31 0.16 0.00 0.06 0.00 0.01
-6.2: 0.35 0.19 0.00 0.07 0.00 0.01
-6.0: 0.21 0.11 0.00 0.04 0.00 0.00
-5.8: 0.29 0.15 0.00 0.05 0.00 0.01
-5.6: 0.36 0.18 0.00 0.05 0.00 0.01
-5.4: 0.30 0.13 0.00 0.02 0.01 0.01
-5.2: 0.32 0.15 0.00 0.02 0.01 0.02
-5.0: 0.46 0.24 0.00 0.03 0.01 0.03
-4.8: 0.47 0.25 0.00 0.03 0.02 0.03
-4.6: 0.49 0.25 0.00 0.02 0.02 0.03
-4.4: 0.41 0.21 0.00 0.01 0.02 0.03
-4.2: 0.47 0.24 0.00 0.01 0.02 0.06
-4.0: 0.74 0.38 0.00 0.01 0.06 0.09
-3.8: 0.68 0.35 0.00 0.01 0.06 0.07
-3.6: 0.73 0.37 0.00 0.01 0.06 0.09
-3.4: 0.98 0.48 0.00 0.02 0.09 0.14
-3.2: 0.99 0.48 0.00 0.01 0.12 0.12
-3.0: 1.05 0.50 0.00 0.01 0.16 0.13
-2.8: 1.15 0.51 0.00 0.01 0.25 0.13
-2.6: 1.09 0.52 0.00 0.01 0.22 0.10
-2.4: 1.14 0.55 0.00 0.01 0.20 0.14
-2.2: 1.01 0.46 0.00 0.01 0.19 0.14
-2.0: 0.97 0.43 0.00 0.01 0.15 0.18
-1.8: 0.94 0.35 0.00 0.01 0.17 0.24
-1.6: 0.96 0.27 0.00 0.01 0.26 0.27
-1.4: 0.78 0.21 0.00 0.00 0.25 0.20
-1.2: 0.65 0.17 0.00 0.00 0.25 0.12
-1.0: 0.45 0.13 0.00 0.00 0.13 0.12
-0.8: 0.17 0.05 0.00 0.00 0.04 0.03
-0.6: 0.19 0.04 0.00 0.00 0.04 0.05
-0.4: 0.18 0.03 0.00 0.00 0.03 0.07
-0.2: 0.06 0.01 0.00 0.00 0.01 0.03
0.0: 0.13 0.02 0.00 0.00 0.01 0.06
0.2: 0.01 0.00 0.00 0.00 0.00 0.01
1.4: 0.02 0.00 0.00 0.00 0.00 0.00
1.6: 0.01 0.00 0.00 0.00 0.00 0.00
1.8: 0.06 0.01 0.00 0.00 0.00 0.00
2.0: 0.11 0.02 0.01 0.00 0.00 0.00
2.2: 0.06 0.01 0.00 0.00 0.00 0.00
2.4: 0.08 0.01 0.01 0.00 0.00 0.00
2.6: 0.11 0.02 0.01 0.00 0.00 0.01
2.8: 0.10 0.02 0.01 0.00 0.00 0.01
3.0: 0.18 0.04 0.02 0.00 0.00 0.01
3.2: 0.15 0.03 0.02 0.00 0.00 0.01
3.4: 0.18 0.04 0.02 0.00 0.00 0.01
3.6: 0.20 0.05 0.03 0.00 0.00 0.01
3.8: 0.26 0.08 0.05 0.00 0.00 0.01
4.0: 0.35 0.12 0.07 0.00 0.00 0.01
4.2: 0.47 0.17 0.11 0.00 0.00 0.01
4.4: 0.44 0.16 0.10 0.00 0.00 0.01
4.6: 0.43 0.13 0.06 0.01 0.00 0.03
4.8: 0.36 0.09 0.04 0.01 0.00 0.03
5.0: 0.24 0.05 0.02 0.01 0.00 0.01
5.2: 0.16 0.03 0.01 0.00 0.00 0.00
5.4: 0.12 0.02 0.01 0.00 0.00 0.00
5.6: 0.19 0.03 0.01 0.01 0.00 0.00
5.8: 0.16 0.02 0.00 0.01 0.00 0.00
6.0: 0.10 0.01 0.00 0.00 0.00 0.00
6.2: 0.10 0.01 0.00 0.00 0.00 0.00
6.4: 0.13 0.01 0.00 0.01 0.00 0.00
6.6: 0.19 0.02 0.00 0.01 0.00 0.00
6.8: 0.21 0.02 0.00 0.02 0.00 0.00
7.0: 0.18 0.02 0.00 0.02 0.00 0.00
7.2: 0.13 0.01 0.00 0.03 0.00 0.00
7.4: 0.16 0.02 0.00 0.04 0.00 0.00
7.6: 0.32 0.04 0.00 0.08 0.00 0.00
7.8: 0.31 0.04 0.00 0.08 0.00 0.00
8.0: 0.37 0.05 0.00 0.10 0.00 0.00
8.2: 0.32 0.04 0.00 0.07 0.00 0.00
8.4: 0.30 0.04 0.00 0.06 0.00 0.00
8.6: 0.29 0.04 0.00 0.07 0.00 0.00
8.8: 0.37 0.06 0.00 0.09 0.00 0.00
9.0: 0.30 0.05 0.00 0.07 0.00 0.00
9.2: 0.40 0.07 0.00 0.11 0.00 0.00
9.4: 0.38 0.07 0.00 0.10 0.00 0.00
9.6: 0.32 0.06 0.00 0.09 0.00 0.00
9.8: 0.33 0.06 0.00 0.09 0.00 0.00
10.0: 0.37 0.07 0.00 0.11 0.00 0.00
10.2: 0.37 0.07 0.00 0.10 0.00 0.00

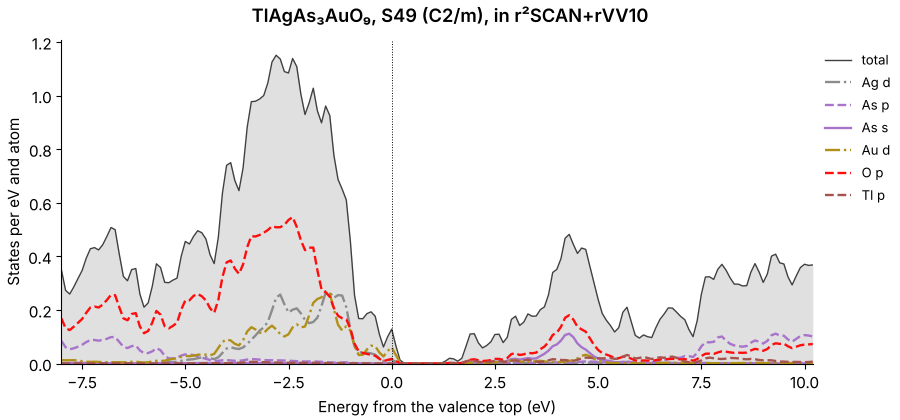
Density of states of S49, smeared by 0.1 eV. The gap on the k-mesh is 1.41 eV. The valence top has most weight on Au d, and the conduction bottom on As s. No bands along a path were calculated for this cell of 60 atoms.

S50, an ordered state, has 60 atoms in the cell that was calculated.
Its relaxation, from the learned potential's structure, with the volume in Å³/atom, the pressure in GPa, the largest force in eV/Å and the energy in meV/atom above the last step's:
13.170 +3.25 0.492 +3.75
13.296 +0.30 0.056 +0.05
13.319 +0.08 0.022 0.00
Relaxed:
Cm; a 14.606, b 8.422, c 14.034, α 90.0, β 112.2, γ 90.0
Tl 2a 0.918 0.000 0.060
Tl 2a 0.625 0.000 0.067
Tl 2a 0.379 0.000 0.934
Tl 2a 0.077 0.000 0.941
Ag 2a 0.784 0.500 0.080
Ag 2a 0.782 0.000 0.488
Ag 2a 0.053 0.500 0.513
Ag 2a 0.212 0.500 0.915
As 4b 0.685 0.331 0.263
As 4b 0.854 0.829 0.271
As 4b 0.017 0.336 0.268
As 4b 0.980 0.331 0.729
As 4b 0.146 0.828 0.732
As 4b 0.319 0.336 0.735
Au 4b 0.168 0.193 0.500
Au 2a 0.839 0.500 0.495
Au 2a 0.994 0.000 0.503
O 4b 0.758 0.305 0.183
O 2a 0.616 0.500 0.188
O 4b 0.776 0.188 0.345
O 4b 0.110 0.815 0.344
O 4b 0.091 0.690 0.187
O 2a 0.759 0.500 0.340
O 4b 0.927 0.809 0.190
O 2a 0.791 0.000 0.192
O 4b 0.944 0.685 0.348
O 2a 0.924 0.000 0.349
O 2a 0.951 0.500 0.187
O 2a 0.090 0.500 0.348
O 4b 0.057 0.313 0.652
O 2a 0.908 0.500 0.650
O 4b 0.074 0.194 0.813
O 4b 0.908 0.312 0.813
O 4b 0.890 0.186 0.654
O 2a 0.045 0.500 0.807
O 4b 0.225 0.815 0.655
O 2a 0.074 0.000 0.656
O 4b 0.243 0.695 0.814
O 2a 0.211 0.000 0.809
O 2a 0.247 0.500 0.656
O 2a 0.388 0.500 0.816
Tl has 3 O at 2.40–2.78 Å; Ag has 3 or 6 O at 2.32–2.79 Å; As has 6 O at 1.81–1.90 Å; Au has 2 O at 2.01–2.04 Å.
By those neighbours, no two Tl share an anion; the Ag polyhedra share edges with one another and form isolated groups; the As polyhedra share edges with one another and form sheets; no two Au share an anion. All the bonds between cations and anions together form sheets.

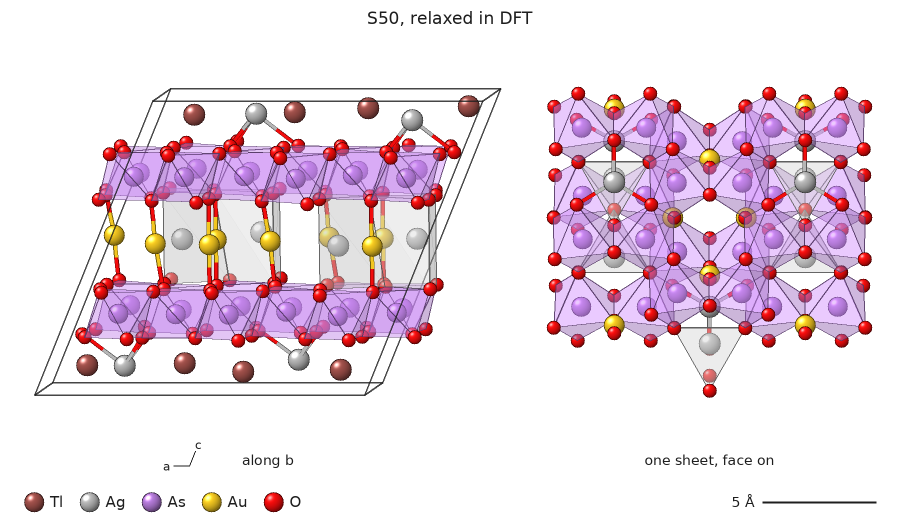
S50, relaxed in DFT, seen along b (left) and as one sheet, face on (right), with its conventional cell outlined. Polyhedra are drawn round Ag and As where four to nine neighbours enclose it, and the bonds of Tl are left out.

Volume 13.32 Å³/atom. Energy +10.1 meV/atom above DFT's lowest, where the learned potential had +5.1 above its own lowest of these.
On the final k-mesh, 3×4×2, the largest force is 0.014 eV/Å.
The gap is 1.33 eV, and the smallest direct one 1.41 eV.
The valence top lies at k = (0.000, 0.500, 0.000) in the calculated cell's axes, and is 57% Au d, 16% O p, 14% Ag d and 9% Au s. Its inverse masses along x, y and z are 0.26, 0.13 and 0.02 per electron mass.
The conduction bottom lies at k = (0.000, 0.000, 0.500) in the calculated cell's axes, and is 20% As s, 19% O s, 19% O p, 12% Tl p and 11% Au d. Its inverse masses along x, y and z are 2.88, 1.68 and 1.96 per electron mass.
The relaxation and the bands in r²SCAN+rVV10 took 7241 s on 16 CPU cores (AMD EPYC).
In our DFT code, on that code's own k-mesh, r²SCAN without rVV10 gives a gap of 1.36 eV and the hybrid with 19.9% exact exchange 2.73 eV. That share is 1/ε∞, with ε∞ = 5.03 from r²SCAN's linear response for S32, since this one's own ε∞ wasn't calculated. Adding the shift gives 2.70 eV.
The density of states per eV and atom, smeared by 0.1 eV, against the energy in eV from the valence top. An orbital's share counts only what lies in the atoms' spheres. Energies with no states are left out. Columns: total, O p, As s, As p, Ag d, Au d.
-8.0: 0.33 0.16 0.00 0.08 0.00 0.01
-7.8: 0.25 0.12 0.00 0.05 0.00 0.01
-7.6: 0.34 0.16 0.00 0.07 0.00 0.01
-7.4: 0.41 0.20 0.00 0.08 0.00 0.01
-7.2: 0.45 0.22 0.00 0.09 0.00 0.01
-7.0: 0.49 0.24 0.00 0.09 0.00 0.01
-6.8: 0.51 0.26 0.00 0.10 0.00 0.01
-6.6: 0.37 0.19 0.00 0.07 0.00 0.01
-6.4: 0.33 0.17 0.00 0.06 0.00 0.01
-6.2: 0.28 0.15 0.00 0.05 0.00 0.01
-6.0: 0.30 0.16 0.00 0.05 0.00 0.01
-5.8: 0.34 0.17 0.00 0.05 0.00 0.01
-5.6: 0.24 0.12 0.00 0.03 0.00 0.01
-5.4: 0.29 0.13 0.00 0.02 0.00 0.01
-5.2: 0.34 0.17 0.00 0.03 0.01 0.02
-5.0: 0.42 0.22 0.00 0.03 0.01 0.02
-4.8: 0.47 0.25 0.00 0.03 0.02 0.03
-4.6: 0.44 0.23 0.00 0.02 0.02 0.03
-4.4: 0.40 0.20 0.00 0.01 0.02 0.04
-4.2: 0.52 0.26 0.00 0.01 0.03 0.07
-4.0: 0.74 0.37 0.00 0.01 0.06 0.09
-3.8: 0.86 0.44 0.00 0.02 0.09 0.08
-3.6: 0.79 0.40 0.00 0.01 0.07 0.09
-3.4: 0.96 0.48 0.00 0.01 0.09 0.12
-3.2: 0.95 0.46 0.00 0.01 0.12 0.11
-3.0: 1.04 0.49 0.00 0.01 0.16 0.14
-2.8: 1.12 0.52 0.00 0.01 0.22 0.12
-2.6: 1.10 0.52 0.00 0.01 0.22 0.11
-2.4: 1.11 0.53 0.00 0.01 0.21 0.13
-2.2: 0.99 0.45 0.00 0.01 0.18 0.13
-2.0: 1.02 0.46 0.00 0.01 0.15 0.20
-1.8: 0.85 0.29 0.00 0.01 0.17 0.23
-1.6: 0.99 0.27 0.00 0.01 0.28 0.28
-1.4: 0.74 0.19 0.00 0.00 0.24 0.20
-1.2: 0.61 0.16 0.00 0.00 0.23 0.12
-1.0: 0.46 0.13 0.00 0.00 0.14 0.12
-0.8: 0.16 0.04 0.00 0.00 0.05 0.02
-0.6: 0.19 0.03 0.00 0.00 0.04 0.06
-0.4: 0.17 0.03 0.00 0.00 0.03 0.06
-0.2: 0.06 0.01 0.00 0.00 0.01 0.03
0.0: 0.13 0.02 0.00 0.00 0.01 0.06
0.2: 0.01 0.00 0.00 0.00 0.00 0.01
1.4: 0.01 0.00 0.00 0.00 0.00 0.00
1.6: 0.03 0.00 0.00 0.00 0.00 0.00
1.8: 0.07 0.01 0.00 0.00 0.00 0.00
2.0: 0.09 0.01 0.01 0.00 0.00 0.00
2.2: 0.08 0.01 0.00 0.00 0.00 0.00
2.4: 0.08 0.02 0.01 0.00 0.00 0.00
2.6: 0.12 0.02 0.01 0.00 0.00 0.01
2.8: 0.13 0.03 0.01 0.00 0.00 0.01
3.0: 0.13 0.03 0.01 0.00 0.00 0.01
3.2: 0.14 0.03 0.02 0.00 0.00 0.01
3.4: 0.20 0.05 0.02 0.00 0.00 0.01
3.6: 0.19 0.05 0.03 0.00 0.00 0.01
3.8: 0.30 0.09 0.05 0.00 0.00 0.01
4.0: 0.38 0.13 0.08 0.00 0.00 0.01
4.2: 0.46 0.17 0.11 0.00 0.00 0.01
4.4: 0.45 0.16 0.10 0.00 0.00 0.02
4.6: 0.41 0.12 0.06 0.01 0.00 0.03
4.8: 0.34 0.09 0.04 0.01 0.00 0.02
5.0: 0.21 0.04 0.02 0.01 0.00 0.01
5.2: 0.16 0.03 0.01 0.00 0.00 0.00
5.4: 0.20 0.03 0.01 0.01 0.00 0.00
5.6: 0.16 0.02 0.00 0.01 0.00 0.00
5.8: 0.12 0.01 0.00 0.00 0.00 0.00
6.0: 0.12 0.01 0.00 0.00 0.00 0.00
6.2: 0.12 0.01 0.00 0.01 0.00 0.00
6.4: 0.12 0.01 0.00 0.01 0.00 0.00
6.6: 0.18 0.02 0.00 0.01 0.00 0.00
6.8: 0.17 0.01 0.00 0.02 0.00 0.00
7.0: 0.14 0.01 0.00 0.02 0.00 0.00
7.2: 0.18 0.02 0.00 0.03 0.00 0.00
7.4: 0.23 0.02 0.00 0.05 0.00 0.00
7.6: 0.31 0.04 0.00 0.08 0.00 0.00
7.8: 0.33 0.04 0.00 0.09 0.00 0.00
8.0: 0.35 0.04 0.00 0.09 0.00 0.00
8.2: 0.32 0.04 0.00 0.07 0.00 0.00
8.4: 0.27 0.04 0.00 0.06 0.00 0.00
8.6: 0.31 0.04 0.00 0.07 0.00 0.00
8.8: 0.35 0.05 0.00 0.08 0.00 0.00
9.0: 0.34 0.05 0.00 0.09 0.00 0.00
9.2: 0.40 0.07 0.00 0.11 0.00 0.00
9.4: 0.39 0.08 0.00 0.11 0.00 0.00
9.6: 0.34 0.07 0.00 0.09 0.00 0.00
9.8: 0.32 0.06 0.00 0.09 0.00 0.00
10.0: 0.37 0.07 0.00 0.11 0.00 0.00
10.2: 0.40 0.08 0.00 0.11 0.00 0.00

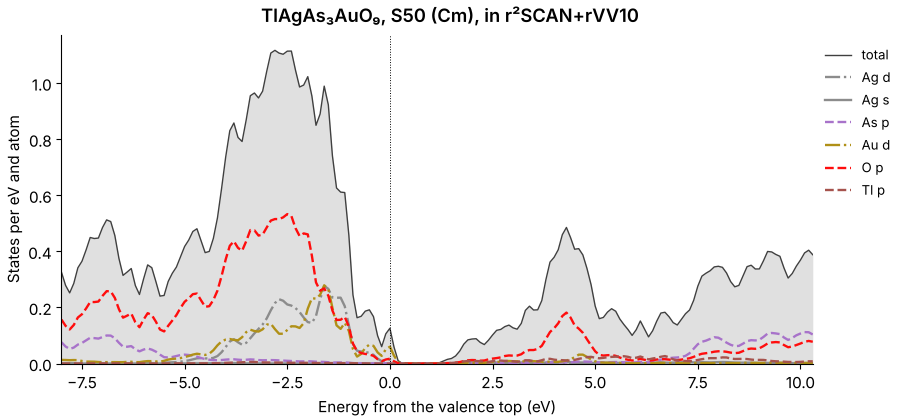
Density of states of S50, smeared by 0.1 eV. The gap on the k-mesh is 1.33 eV. The valence top has most weight on Au d, and the conduction bottom on As s. No bands along a path were calculated for this cell of 60 atoms.

S61, an ordered state, has 60 atoms in the cell that was calculated.
Its relaxation, from the learned potential's structure, with the volume in Å³/atom, the pressure in GPa, the largest force in eV/Å and the energy in meV/atom above the last step's:
13.178 +3.23 0.488 +3.70
13.312 +0.29 0.053 +0.07
13.322 +0.05 0.012 0.00
Relaxed:
P1; a 8.421, b 8.430, c 13.299, α 78.2, β 81.3, γ 60.1
Tl 0.872 0.078 0.935
Tl 0.476 0.773 0.943
Tl 0.864 0.550 0.063
Tl 0.465 0.243 0.066
Ag 0.184 0.433 0.917
Ag 0.213 0.567 0.513
Ag 0.148 0.903 0.081
Ag 0.455 0.093 0.488
As 0.535 0.479 0.734
As 0.873 0.480 0.738
As 0.868 0.810 0.734
As 0.210 0.810 0.729
As 0.211 0.140 0.732
As 0.541 0.139 0.734
As 0.462 0.849 0.267
As 0.799 0.850 0.271
As 0.794 0.180 0.267
As 0.136 0.178 0.269
As 0.130 0.523 0.270
As 0.461 0.523 0.265
Au 0.025 0.330 0.502
Au 0.643 0.330 0.500
Au 0.660 0.678 0.504
Au 0.009 0.981 0.499
O 0.402 0.660 0.813
O 0.735 0.378 0.812
O 0.340 0.622 0.653
O 0.636 0.288 0.655
O 0.455 0.326 0.811
O 0.668 0.589 0.658
O 0.738 0.997 0.814
O 0.067 0.718 0.812
O 0.672 0.957 0.656
O 0.965 0.622 0.658
O 0.781 0.663 0.817
O 0.004 0.917 0.653
O 0.069 0.322 0.815
O 0.403 0.044 0.814
O 0.002 0.290 0.657
O 0.299 0.958 0.652
O 0.124 0.992 0.811
O 0.341 0.247 0.653
O 0.332 0.036 0.346
O 0.664 0.743 0.349
O 0.270 0.003 0.184
O 0.559 0.663 0.187
O 0.371 0.705 0.343
O 0.602 0.947 0.191
O 0.666 0.372 0.344
O 0.002 0.068 0.345
O 0.599 0.333 0.187
O 0.882 0.999 0.188
O 0.703 0.038 0.348
O 0.934 0.278 0.192
O 0.999 0.704 0.349
O 0.330 0.416 0.347
O 0.931 0.666 0.191
O 0.208 0.338 0.190
O 0.036 0.370 0.347
O 0.267 0.615 0.184
Tl has 3 O at 2.38–2.69 Å; Ag has 3 or 6 O at 2.32–2.79 Å; As has 6 O at 1.81–1.89 Å; Au has 2 O at 2.01–2.04 Å.
By those neighbours, no two Tl share an anion; the Ag polyhedra share edges with one another and form isolated groups; the As polyhedra share edges with one another and form sheets; no two Au share an anion. All the bonds between cations and anions together form sheets.

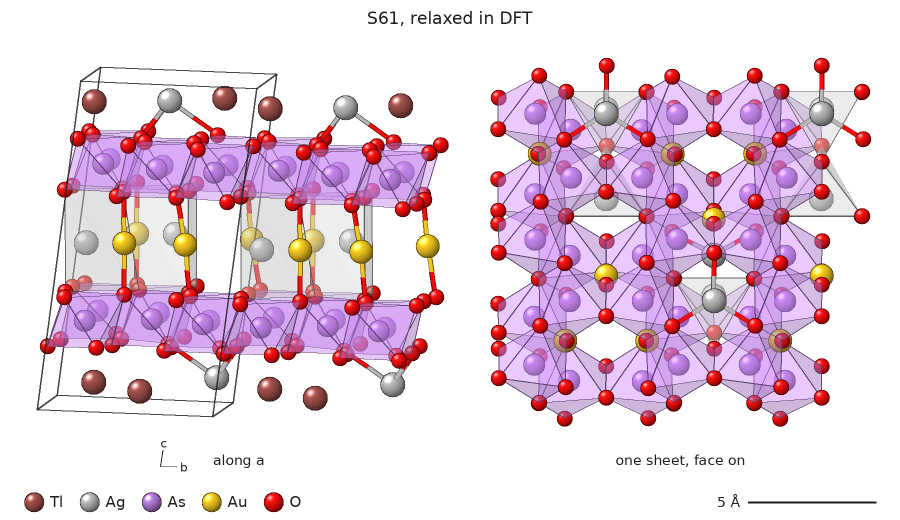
S61, relaxed in DFT, seen along a (left) and as one sheet, face on (right), with its conventional cell outlined. Polyhedra are drawn round Ag and As where four to nine neighbours enclose it, and the bonds of Tl are left out.

Volume 13.32 Å³/atom. Energy +11.0 meV/atom above DFT's lowest, where the learned potential had +5.8 above its own lowest of these.
On the final k-mesh, 3×3×2, the largest force is 0.027 eV/Å.
The gap is 1.38 eV, and the smallest direct one 1.46 eV.
The valence top lies at k = (0.333, 0.333, 0.500) in the calculated cell's axes, and is 53% Au d, 18% O p, 13% Ag d and 8% Au s. Its inverse masses along x, y and z are 0.26, -0.09 and 0.12 per electron mass.
The conduction bottom lies at k = (0.000, 0.000, 0.500) in the calculated cell's axes, and is 25% As s, 23% O s, 18% O p, 12% Au d and 9% Ag s. Its inverse masses along x, y and z are 2.47, 2.21 and 2.29 per electron mass.
The relaxation and the bands in r²SCAN+rVV10 took 5762 s on 16 CPU cores (AMD EPYC).
In our DFT code, on that code's own k-mesh, r²SCAN without rVV10 gives a gap of 1.40 eV and the hybrid with 19.9% exact exchange 2.74 eV. That share is 1/ε∞, with ε∞ = 5.03 from r²SCAN's linear response for S32, since this one's own ε∞ wasn't calculated. Adding the shift gives 2.72 eV.
The density of states per eV and atom, smeared by 0.1 eV, against the energy in eV from the valence top. An orbital's share counts only what lies in the atoms' spheres. Energies with no states are left out. Columns: total, O p, As s, As p, Ag d, Au d.
-8.0: 0.34 0.16 0.00 0.08 0.00 0.01
-7.8: 0.26 0.12 0.00 0.05 0.00 0.01
-7.6: 0.32 0.16 0.00 0.06 0.00 0.01
-7.4: 0.39 0.19 0.00 0.08 0.00 0.01
-7.2: 0.46 0.23 0.00 0.09 0.00 0.01
-7.0: 0.47 0.23 0.00 0.09 0.00 0.01
-6.8: 0.52 0.26 0.00 0.10 0.00 0.01
-6.6: 0.37 0.19 0.00 0.07 0.00 0.00
-6.4: 0.31 0.16 0.00 0.06 0.00 0.01
-6.2: 0.34 0.18 0.00 0.06 0.00 0.01
-6.0: 0.24 0.12 0.00 0.04 0.00 0.01
-5.8: 0.34 0.17 0.00 0.05 0.00 0.01
-5.6: 0.34 0.18 0.00 0.05 0.00 0.01
-5.4: 0.23 0.10 0.00 0.01 0.00 0.01
-5.2: 0.31 0.15 0.00 0.02 0.01 0.02
-5.0: 0.43 0.23 0.00 0.03 0.01 0.02
-4.8: 0.47 0.25 0.00 0.03 0.01 0.03
-4.6: 0.44 0.23 0.00 0.02 0.02 0.03
-4.4: 0.41 0.21 0.00 0.01 0.02 0.03
-4.2: 0.49 0.24 0.00 0.01 0.03 0.07
-4.0: 0.75 0.37 0.00 0.01 0.06 0.09
-3.8: 0.86 0.44 0.00 0.02 0.08 0.08
-3.6: 0.77 0.39 0.00 0.01 0.07 0.09
-3.4: 0.93 0.46 0.00 0.01 0.08 0.12
-3.2: 0.95 0.46 0.00 0.01 0.11 0.11
-3.0: 1.04 0.49 0.00 0.01 0.16 0.13
-2.8: 1.12 0.51 0.00 0.01 0.21 0.13
-2.6: 1.09 0.51 0.00 0.01 0.23 0.10
-2.4: 1.12 0.52 0.00 0.01 0.23 0.13
-2.2: 1.01 0.47 0.00 0.01 0.19 0.13
-2.0: 0.97 0.45 0.00 0.01 0.14 0.18
-1.8: 0.88 0.31 0.00 0.01 0.16 0.24
-1.6: 1.00 0.28 0.00 0.01 0.28 0.27
-1.4: 0.77 0.20 0.00 0.00 0.24 0.21
-1.2: 0.63 0.16 0.00 0.00 0.24 0.13
-1.0: 0.47 0.14 0.00 0.00 0.14 0.11
-0.8: 0.16 0.04 0.00 0.00 0.05 0.02
-0.6: 0.21 0.04 0.00 0.00 0.05 0.06
-0.4: 0.15 0.02 0.00 0.00 0.03 0.06
-0.2: 0.06 0.01 0.00 0.00 0.01 0.03
0.0: 0.13 0.02 0.00 0.00 0.01 0.06
0.2: 0.01 0.00 0.00 0.00 0.00 0.01
1.4: 0.02 0.00 0.00 0.00 0.00 0.00
1.6: 0.01 0.00 0.00 0.00 0.00 0.00
1.8: 0.07 0.01 0.00 0.00 0.00 0.00
2.0: 0.11 0.02 0.01 0.00 0.00 0.00
2.2: 0.07 0.01 0.01 0.00 0.00 0.00
2.4: 0.08 0.01 0.01 0.00 0.00 0.00
2.6: 0.11 0.02 0.01 0.00 0.00 0.01
2.8: 0.13 0.03 0.01 0.00 0.00 0.01
3.0: 0.14 0.03 0.01 0.00 0.00 0.01
3.2: 0.14 0.03 0.02 0.00 0.00 0.01
3.4: 0.19 0.04 0.02 0.00 0.00 0.01
3.6: 0.22 0.06 0.03 0.00 0.00 0.01
3.8: 0.27 0.08 0.05 0.00 0.00 0.01
4.0: 0.36 0.12 0.07 0.00 0.00 0.01
4.2: 0.46 0.17 0.10 0.00 0.00 0.01
4.4: 0.45 0.16 0.10 0.00 0.00 0.01
4.6: 0.42 0.12 0.06 0.01 0.00 0.03
4.8: 0.34 0.09 0.04 0.01 0.00 0.03
5.0: 0.26 0.06 0.02 0.01 0.00 0.01
5.2: 0.17 0.03 0.01 0.00 0.00 0.00
5.4: 0.11 0.02 0.00 0.00 0.00 0.00
5.6: 0.16 0.02 0.00 0.01 0.00 0.00
5.8: 0.17 0.02 0.00 0.01 0.00 0.00
6.0: 0.11 0.01 0.00 0.00 0.00 0.00
6.2: 0.09 0.01 0.00 0.00 0.00 0.00
6.4: 0.15 0.01 0.00 0.01 0.00 0.00
6.6: 0.16 0.01 0.00 0.01 0.00 0.00
6.8: 0.21 0.02 0.00 0.02 0.00 0.00
7.0: 0.19 0.02 0.00 0.03 0.00 0.00
7.2: 0.11 0.01 0.00 0.02 0.00 0.00
7.4: 0.19 0.02 0.00 0.05 0.00 0.00
7.6: 0.28 0.03 0.00 0.07 0.00 0.00
7.8: 0.38 0.04 0.00 0.10 0.00 0.00
8.0: 0.35 0.04 0.00 0.09 0.00 0.00
8.2: 0.29 0.04 0.00 0.07 0.00 0.00
8.4: 0.29 0.04 0.00 0.07 0.00 0.00
8.6: 0.32 0.05 0.00 0.08 0.00 0.00
8.8: 0.32 0.05 0.00 0.07 0.00 0.00
9.0: 0.36 0.06 0.00 0.09 0.00 0.00
9.2: 0.38 0.07 0.00 0.10 0.00 0.00
9.4: 0.40 0.08 0.00 0.11 0.00 0.00
9.6: 0.33 0.07 0.00 0.09 0.00 0.00
9.8: 0.29 0.06 0.00 0.08 0.00 0.00
10.0: 0.38 0.07 0.00 0.10 0.00 0.00
10.2: 0.38 0.08 0.00 0.11 0.00 0.00

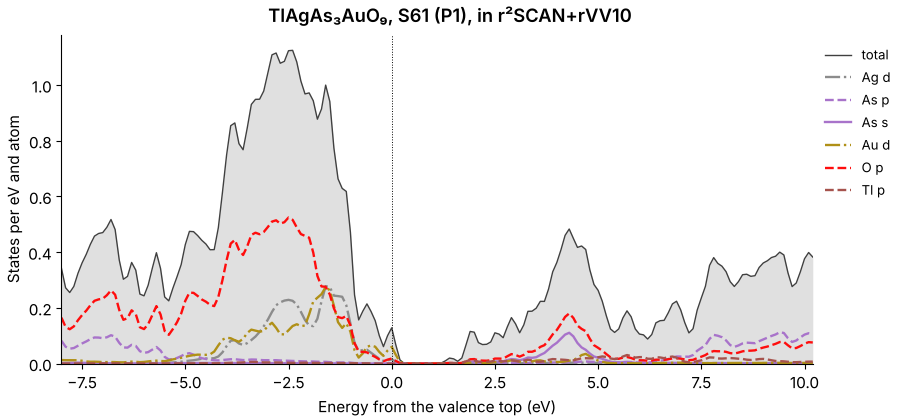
Density of states of S61, smeared by 0.1 eV. The gap on the k-mesh is 1.38 eV. The valence top has most weight on Au d, and the conduction bottom on As s. No bands along a path were calculated for this cell of 60 atoms.
